# The electronic structure of CsZnCuF4, state by state

The nominal charges in CsZnCuF4 are Cs +1, Zn +2, Cu +1 and F -1. A search with a learned interatomic potential found its low states, of which a few were chosen to stand for the rest. The states were relaxed in DFT (VASP 6.6.1, r²SCAN+rVV10, PAW, a cutoff of 600 eV, no spin-orbit coupling and no U), keeping their symmetry. They were picked by the potential's energies, as the lowest states of the close polymorphs and of some unlike ones, so some low states are left out. The relaxations used a coarser k-mesh than the final energies and bands. A structure is given by its space group, its conventional cell in Å and degrees, and one atom of each site, with its Wyckoff position and fractional coordinates. Wave vectors and meshes refer to the primitive cell that was calculated, which isn't always the one printed. An atom's neighbours are those within 1.2 times the distance of its nearest, with each distance scaled by the two atoms' covalent radii, and any within the sum of those radii.

S1, an ordered state, has 28 atoms in the cell that was calculated.
Its relaxation, from the learned potential's structure, with the volume in Å³/atom, the pressure in GPa, the largest force in eV/Å and the energy in meV/atom above the last step's:
16.534 -0.34 0.229 +3.38
16.206 +0.47 0.235 +2.04
16.081 +0.03 0.072 +0.02
16.087 -0.03 0.016 0.00
Relaxed:
P-1; a 6.188, b 7.244, c 10.071, α 93.8, β 90.1, γ 90.1
Cs 2i 0.750 0.045 0.364
Cs 2i 0.250 0.473 0.879
Zn 1d 0.500 0.000 0.000
Zn 1a 0.000 0.000 0.000
Zn 2i 0.250 0.785 0.277
Cu 1h 0.500 0.500 0.500
Cu 1g 0.000 0.500 0.500
Cu 2i 0.750 0.707 0.710
F 2i 0.749 0.938 0.641
F 2i 0.520 0.289 0.588
F 2i 0.752 0.488 0.793
F 2i 0.985 0.156 0.843
F 2i 0.484 0.844 0.157
F 2i 0.750 0.141 0.088
F 2i 0.977 0.288 0.586
F 2i 0.250 0.164 0.076
Cs has 7 or 10 F at 2.79–3.30 Å; Zn has 6 F at 1.95–2.12 Å; Cu has 2 F at 1.82–1.85 Å.
By those neighbours, the Cs polyhedra share corners, edges and faces with one another and form a three-dimensional network; the Zn polyhedra share corners and edges with one another and form chains; no two Cu share an anion. All the bonds between cations and anions together form a three-dimensional network.

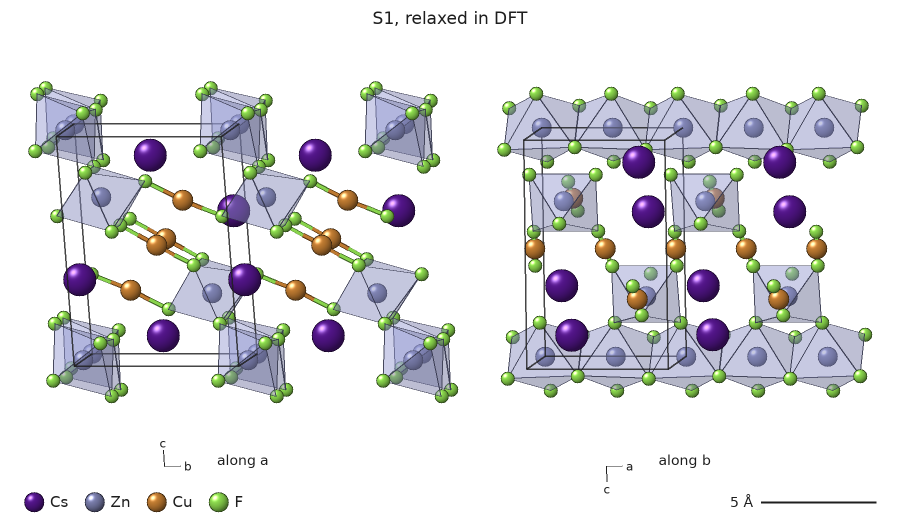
S1, relaxed in DFT, seen along a (left) and along b (right), with its conventional cell outlined. Polyhedra are drawn round Zn, and the bonds of Cs are left out.

Volume 16.09 Å³/atom. Energy 0.0 meV/atom above DFT's lowest, where the learned potential had 0.0 above its own lowest of these.
On the final k-mesh, 4×3×3, the largest force is 0.014 eV/Å.
The gap is 1.78 eV, and direct to within 0.005 eV.
The valence top lies at Γ, and is 82% Cu d, 11% F p and 4% Cu s. Its inverse masses along x, y and z are 0.13, 0.28 and 0.06 per electron mass.
The conduction bottom lies at Γ, and is 51% Cu d, 13% F p, 11% Cu s, 9% Zn s and 8% F s. Its inverse masses along x, y and z are 0.83, 1.39 and 0.79 per electron mass.
The relaxation and the bands in r²SCAN+rVV10 took 2210 s on 60 CPU cores (Intel(R) Xeon(R) Processor).
In our DFT code, on that code's own k-mesh, r²SCAN without rVV10 gives a gap of 1.81 eV and the hybrid with 36.0% exact exchange 5.25 eV. That share is 1/ε∞, with ε∞ = 2.78 from r²SCAN's linear response for this state. Adding the shift gives 5.22 eV.
The bands nearest the valence top, in eV from it:
Γ: -1.04 -0.93 -0.92 -0.80 -0.74 -0.61 -0.52 0.00 1.78 2.77 3.42 3.88 4.25 4.27 5.27 5.72
X: -1.07 -1.06 -0.93 -0.93 -0.75 -0.75 -0.14 -0.13 2.39 2.39 3.40 3.41 4.98 4.98 5.67 5.67
Y: -1.06 -0.93 -0.92 -0.79 -0.75 -0.58 -0.51 -0.01 1.93 2.55 3.42 4.11 4.20 4.33 4.76 5.94
Z: -1.05 -0.94 -0.93 -0.83 -0.78 -0.58 -0.48 -0.09 2.40 2.73 3.37 3.95 4.12 4.25 4.68 5.33
R_2: -1.06 -1.06 -0.94 -0.94 -0.79 -0.79 -0.19 -0.19 2.62 2.62 3.33 3.34 5.03 5.04 5.47 5.48
T_2: -1.05 -0.94 -0.93 -0.83 -0.78 -0.59 -0.47 -0.07 2.47 2.70 3.35 3.98 4.07 4.15 4.58 5.35
U_2: -1.06 -1.05 -0.94 -0.94 -0.79 -0.79 -0.21 -0.20 2.59 2.59 3.38 3.39 5.00 5.01 5.48 5.48
V_2: -1.05 -1.05 -0.93 -0.93 -0.75 -0.75 -0.13 -0.13 2.44 2.44 3.31 3.32 5.20 5.20 5.50 5.51
0.2 of the way from Γ to X: -1.06 -0.93 -0.92 -0.82 -0.74 -0.69 -0.44 0.00 1.81 2.79 3.31 3.93 4.20 4.43 5.30 5.78
0.4 of the way from Γ to X: -1.11 -0.93 -0.92 -0.91 -0.74 -0.74 -0.35 -0.02 1.90 2.82 3.13 4.02 4.13 4.75 5.41 5.84
0.6 of the way from Γ to X: -1.10 -0.99 -0.93 -0.92 -0.75 -0.75 -0.27 -0.05 2.04 2.76 3.09 3.84 4.36 5.03 5.56 5.78
0.8 of the way from Γ to X: -1.09 -1.04 -0.93 -0.93 -0.75 -0.75 -0.20 -0.09 2.21 2.58 3.22 3.62 4.67 5.13 5.63 5.71
0.2 of the way from Y to Γ: -1.05 -0.93 -0.92 -0.79 -0.75 -0.59 -0.51 -0.01 1.91 2.58 3.42 4.08 4.20 4.33 4.80 5.93
0.4 of the way from Y to Γ: -1.05 -0.93 -0.92 -0.79 -0.75 -0.59 -0.51 -0.01 1.87 2.64 3.41 4.02 4.21 4.32 4.91 5.90
0.6 of the way from Y to Γ: -1.05 -0.93 -0.92 -0.80 -0.75 -0.60 -0.51 0.00 1.82 2.70 3.41 3.96 4.22 4.30 5.06 5.86
0.8 of the way from Y to Γ: -1.05 -0.93 -0.92 -0.80 -0.74 -0.61 -0.51 0.00 1.79 2.75 3.42 3.90 4.24 4.29 5.20 5.78
0.2 of the way from Γ to Z: -1.05 -0.93 -0.92 -0.80 -0.75 -0.61 -0.51 -0.01 1.82 2.79 3.41 3.90 4.20 4.28 5.22 5.75
0.4 of the way from Γ to Z: -1.05 -0.94 -0.92 -0.81 -0.76 -0.60 -0.50 -0.03 1.93 2.83 3.39 3.96 4.11 4.25 5.13 5.57
0.6 of the way from Γ to Z: -1.05 -0.94 -0.93 -0.82 -0.77 -0.59 -0.49 -0.06 2.10 2.84 3.38 4.02 4.04 4.19 5.02 5.30
0.8 of the way from Γ to Z: -1.05 -0.94 -0.93 -0.82 -0.78 -0.59 -0.49 -0.08 2.29 2.79 3.37 3.97 4.14 4.16 4.82 5.23
0.2 of the way from R_2 to Γ: -1.09 -1.03 -0.94 -0.94 -0.79 -0.79 -0.23 -0.14 2.53 2.68 3.17 3.53 4.72 5.23 5.29 5.61
0.4 of the way from R_2 to Γ: -1.10 -0.98 -0.94 -0.93 -0.78 -0.77 -0.28 -0.09 2.34 2.77 3.07 3.75 4.34 5.07 5.40 5.60
0.6 of the way from R_2 to Γ: -1.11 -0.94 -0.93 -0.90 -0.76 -0.75 -0.35 -0.04 2.08 2.82 3.10 3.98 4.10 4.73 5.46 5.60
0.8 of the way from R_2 to Γ: -1.06 -0.93 -0.92 -0.82 -0.75 -0.69 -0.44 -0.01 1.87 2.78 3.30 3.94 4.18 4.42 5.33 5.72
0.2 of the way from Γ to T_2: -1.04 -0.93 -0.92 -0.80 -0.75 -0.61 -0.51 -0.01 1.83 2.76 3.40 3.90 4.18 4.30 5.29 5.66
0.4 of the way from Γ to T_2: -1.05 -0.94 -0.92 -0.81 -0.76 -0.60 -0.50 -0.02 1.99 2.75 3.37 3.92 4.09 4.27 5.33 5.53
0.6 of the way from Γ to T_2: -1.05 -0.94 -0.93 -0.82 -0.77 -0.60 -0.49 -0.04 2.18 2.76 3.34 3.95 4.01 4.20 5.17 5.49
0.8 of the way from Γ to T_2: -1.05 -0.94 -0.93 -0.83 -0.78 -0.59 -0.48 -0.06 2.37 2.74 3.34 3.98 4.03 4.11 4.81 5.40
0.2 of the way from U_2 to Γ: -1.08 -1.02 -0.94 -0.94 -0.79 -0.78 -0.25 -0.16 2.49 2.65 3.22 3.58 4.78 5.08 5.29 5.70
0.4 of the way from U_2 to Γ: -1.10 -0.98 -0.94 -0.93 -0.78 -0.77 -0.29 -0.10 2.29 2.75 3.13 3.79 4.45 5.01 5.22 5.61
0.6 of the way from U_2 to Γ: -1.11 -0.94 -0.93 -0.90 -0.76 -0.75 -0.36 -0.05 2.04 2.85 3.13 4.00 4.16 4.70 5.29 5.59
0.8 of the way from U_2 to Γ: -1.06 -0.93 -0.92 -0.82 -0.75 -0.69 -0.44 -0.01 1.85 2.81 3.31 3.95 4.19 4.41 5.27 5.78
0.2 of the way from Γ to V_2: -1.06 -0.93 -0.92 -0.82 -0.74 -0.69 -0.44 -0.01 1.82 2.77 3.31 3.95 4.20 4.44 5.25 5.82
0.4 of the way from Γ to V_2: -1.11 -0.93 -0.92 -0.90 -0.75 -0.74 -0.34 -0.02 1.94 2.79 3.11 4.01 4.18 4.78 5.27 5.86
0.6 of the way from Γ to V_2: -1.10 -0.97 -0.93 -0.92 -0.75 -0.75 -0.26 -0.05 2.09 2.78 3.00 3.79 4.48 5.10 5.36 5.80
0.8 of the way from Γ to V_2: -1.08 -1.02 -0.93 -0.93 -0.75 -0.75 -0.19 -0.09 2.26 2.62 3.11 3.55 4.85 5.28 5.43 5.66
The density of states per eV and atom, smeared by 0.1 eV, against the energy in eV from the valence top. An orbital's share counts only what lies in the atoms' spheres. Energies with no states are left out. Columns: total, F p, Cu d, Zn p, Zn d, Cs p, Cs d, Cs f.
-8.0: 1.04 0.16 0.01 0.00 0.03 0.62 0.00 0.00
-7.8: 1.06 0.16 0.01 0.00 0.03 0.66 0.00 0.00
-7.6: 1.09 0.18 0.01 0.00 0.04 0.66 0.00 0.00
-7.4: 0.72 0.22 0.02 0.00 0.07 0.28 0.00 0.00
-7.2: 0.74 0.31 0.02 0.00 0.20 0.08 0.00 0.00
-7.0: 0.70 0.32 0.02 0.00 0.21 0.04 0.00 0.00
-6.8: 0.38 0.19 0.01 0.01 0.08 0.02 0.00 0.00
-6.6: 0.61 0.30 0.01 0.01 0.15 0.03 0.00 0.00
-6.4: 1.30 0.57 0.03 0.02 0.40 0.06 0.00 0.00
-6.2: 1.49 0.62 0.02 0.02 0.53 0.07 0.00 0.00
-6.0: 1.25 0.51 0.02 0.02 0.44 0.08 0.00 0.00
-5.8: 0.99 0.43 0.02 0.02 0.32 0.07 0.00 0.00
-5.6: 0.85 0.38 0.01 0.01 0.27 0.04 0.00 0.00
-5.4: 0.84 0.35 0.02 0.01 0.31 0.03 0.00 0.00
-5.2: 1.22 0.54 0.04 0.01 0.44 0.03 0.00 0.00
-5.0: 1.57 0.80 0.06 0.01 0.45 0.03 0.00 0.00
-4.8: 1.54 0.87 0.05 0.01 0.35 0.04 0.00 0.00
-4.6: 1.64 0.90 0.04 0.01 0.43 0.04 0.00 0.00
-4.4: 1.44 0.78 0.03 0.01 0.39 0.04 0.00 0.00
-4.2: 0.90 0.51 0.01 0.01 0.22 0.03 0.00 0.00
-4.0: 0.54 0.32 0.01 0.01 0.12 0.01 0.00 0.00
-3.8: 0.71 0.48 0.01 0.00 0.10 0.02 0.00 0.00
-3.6: 1.45 0.91 0.02 0.00 0.27 0.05 0.00 0.00
-3.4: 0.93 0.54 0.01 0.00 0.23 0.03 0.00 0.00
-3.2: 0.48 0.26 0.01 0.00 0.15 0.01 0.00 0.00
-3.0: 0.53 0.27 0.01 0.00 0.19 0.01 0.00 0.00
-2.8: 0.32 0.15 0.02 0.00 0.11 0.00 0.00 0.00
-2.6: 0.43 0.18 0.04 0.00 0.15 0.00 0.00 0.00
-2.4: 0.77 0.30 0.09 0.00 0.27 0.01 0.00 0.00
-2.2: 0.31 0.10 0.08 0.00 0.09 0.00 0.00 0.00
-2.0: 0.57 0.02 0.46 0.00 0.01 0.00 0.00 0.00
-1.8: 0.67 0.01 0.57 0.00 0.00 0.00 0.00 0.00
-1.6: 0.44 0.01 0.39 0.00 0.00 0.00 0.00 0.00
-1.4: 1.04 0.09 0.88 0.00 0.01 0.00 0.00 0.00
-1.2: 1.32 0.06 1.15 0.00 0.01 0.00 0.00 0.00
-1.0: 1.03 0.06 0.91 0.00 0.00 0.00 0.00 0.00
-0.8: 0.85 0.07 0.74 0.00 0.00 0.00 0.00 0.00
-0.6: 0.25 0.02 0.20 0.00 0.00 0.00 0.00 0.00
-0.4: 0.17 0.01 0.13 0.00 0.00 0.00 0.00 0.00
-0.2: 0.29 0.03 0.23 0.00 0.00 0.00 0.00 0.00
0.0: 0.21 0.02 0.16 0.00 0.00 0.00 0.00 0.00
0.2: 0.01 0.00 0.01 0.00 0.00 0.00 0.00 0.00
1.8: 0.03 0.00 0.01 0.00 0.00 0.00 0.00 0.00
2.0: 0.06 0.01 0.02 0.00 0.00 0.00 0.00 0.00
2.2: 0.11 0.02 0.04 0.00 0.00 0.00 0.00 0.00
2.4: 0.15 0.02 0.05 0.00 0.00 0.00 0.00 0.00
2.6: 0.14 0.02 0.04 0.00 0.00 0.00 0.00 0.00
2.8: 0.21 0.03 0.05 0.00 0.00 0.00 0.00 0.00
3.0: 0.15 0.02 0.02 0.00 0.00 0.00 0.00 0.00
3.2: 0.11 0.01 0.01 0.00 0.00 0.00 0.00 0.00
3.4: 0.20 0.02 0.02 0.00 0.00 0.01 0.01 0.00
3.6: 0.02 0.00 0.00 0.00 0.00 0.00 0.00 0.00
3.8: 0.13 0.01 0.01 0.00 0.00 0.00 0.01 0.00
4.0: 0.17 0.01 0.01 0.00 0.00 0.00 0.01 0.00
4.2: 0.18 0.02 0.01 0.00 0.00 0.00 0.01 0.00
4.4: 0.11 0.01 0.00 0.00 0.00 0.00 0.00 0.00
4.6: 0.05 0.01 0.00 0.00 0.00 0.00 0.00 0.00
4.8: 0.16 0.01 0.01 0.00 0.00 0.00 0.01 0.00
5.0: 0.27 0.03 0.01 0.00 0.00 0.00 0.02 0.00
5.2: 0.19 0.02 0.01 0.00 0.00 0.00 0.01 0.00
5.4: 0.14 0.02 0.00 0.00 0.00 0.00 0.01 0.00
5.6: 0.24 0.03 0.01 0.00 0.00 0.00 0.03 0.00
5.8: 0.24 0.03 0.01 0.00 0.00 0.00 0.03 0.00
6.0: 0.35 0.03 0.01 0.00 0.00 0.01 0.06 0.00
6.2: 0.46 0.03 0.01 0.01 0.00 0.01 0.10 0.00
6.4: 0.44 0.03 0.01 0.01 0.00 0.01 0.10 0.00
6.6: 0.44 0.03 0.01 0.01 0.00 0.01 0.10 0.00
6.8: 0.48 0.04 0.01 0.01 0.00 0.01 0.12 0.00
7.0: 0.41 0.03 0.01 0.01 0.00 0.01 0.10 0.00
7.2: 0.42 0.03 0.00 0.01 0.00 0.01 0.11 0.00
7.4: 0.34 0.03 0.00 0.01 0.00 0.01 0.08 0.00
7.6: 0.41 0.03 0.00 0.01 0.00 0.01 0.10 0.00
7.8: 0.38 0.03 0.01 0.01 0.00 0.01 0.09 0.00
8.0: 0.35 0.02 0.01 0.01 0.00 0.00 0.09 0.00
8.2: 0.40 0.03 0.01 0.01 0.00 0.01 0.11 0.00
8.4: 0.48 0.04 0.01 0.01 0.00 0.01 0.13 0.00
8.6: 0.41 0.03 0.01 0.01 0.00 0.01 0.12 0.00
8.8: 0.54 0.04 0.01 0.01 0.00 0.01 0.16 0.01
9.0: 0.62 0.04 0.01 0.01 0.00 0.01 0.19 0.01
9.2: 0.56 0.04 0.01 0.01 0.00 0.01 0.18 0.01
9.4: 0.52 0.04 0.01 0.01 0.00 0.01 0.17 0.01
9.6: 0.49 0.04 0.01 0.01 0.00 0.01 0.15 0.01
9.8: 0.45 0.03 0.01 0.02 0.00 0.01 0.13 0.01
10.0: 0.43 0.03 0.01 0.02 0.00 0.01 0.10 0.01
10.2: 0.40 0.03 0.01 0.02 0.00 0.01 0.08 0.01
10.4: 0.31 0.02 0.00 0.02 0.00 0.01 0.05 0.01
10.6: 0.42 0.04 0.01 0.03 0.00 0.01 0.07 0.01
10.8: 0.37 0.03 0.01 0.03 0.00 0.01 0.05 0.01
11.0: 0.37 0.03 0.01 0.03 0.00 0.01 0.06 0.01
11.2: 0.38 0.03 0.01 0.04 0.00 0.01 0.05 0.01
11.4: 0.48 0.04 0.01 0.05 0.00 0.01 0.06 0.02
11.6: 0.51 0.04 0.01 0.05 0.00 0.01 0.06 0.03
11.8: 0.50 0.04 0.01 0.05 0.00 0.01 0.05 0.03
12.0: 0.46 0.04 0.01 0.04 0.00 0.01 0.04 0.03
12.2: 0.46 0.03 0.01 0.04 0.00 0.01 0.05 0.04
12.4: 0.47 0.03 0.01 0.04 0.00 0.01 0.04 0.04
12.6: 0.60 0.04 0.01 0.06 0.00 0.01 0.05 0.06
12.8: 0.59 0.04 0.01 0.06 0.00 0.01 0.05 0.07
13.0: 0.56 0.04 0.01 0.05 0.00 0.01 0.04 0.07
13.2: 0.51 0.03 0.01 0.04 0.00 0.01 0.03 0.08
13.4: 0.56 0.03 0.01 0.05 0.01 0.01 0.04 0.10
13.6: 0.59 0.03 0.01 0.05 0.01 0.01 0.04 0.11
13.8: 0.59 0.03 0.01 0.04 0.01 0.01 0.04 0.12
14.0: 0.68 0.04 0.01 0.04 0.01 0.01 0.05 0.15

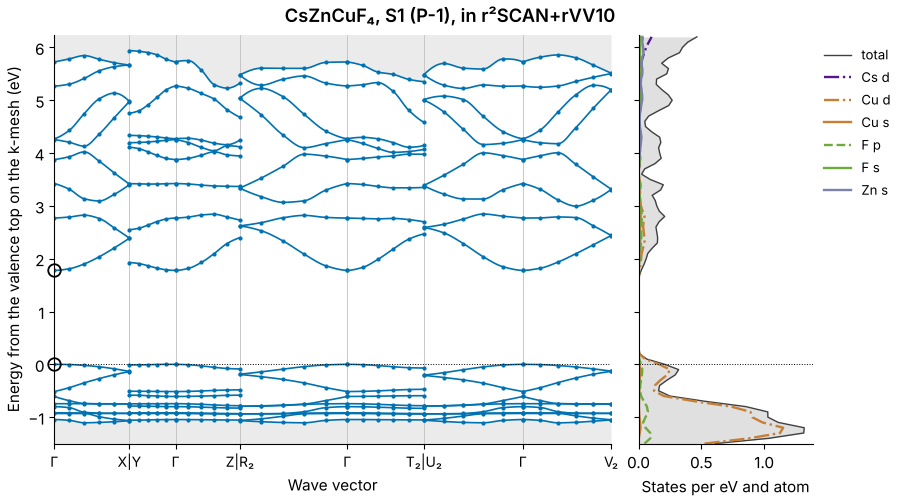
Bands and density of states of S1, in its cell of 28 atoms. The gap is 1.78 eV and direct. The valence top lies at Γ with most weight on Cu d, and the conduction bottom at Γ with most on Cu d. Dots are calculated levels and lines join them in order of energy; only 16 bands round the valence top were kept, and any others lie in the grey areas. Rings mark the band edges.

S10, an ordered state, has 42 atoms in the cell that was calculated.
Its relaxation, from the learned potential's structure, with the volume in Å³/atom, the pressure in GPa, the largest force in eV/Å and the energy in meV/atom above the last step's:
16.612 -0.26 0.207 +1.86
16.282 +0.82 0.209 +2.78
16.596 -0.10 0.044 +0.10
16.572 +0.03 0.032 0.00
Relaxed:
P1; a 4.039, b 6.257, c 27.749, α 83.6, β 87.0, γ 90.0
Cs 0.254 0.810 0.891
Cs 0.300 0.371 0.768
Cs 0.875 0.474 0.571
Cs 0.920 0.035 0.448
Cs 0.113 0.140 0.231
Cs 0.157 0.701 0.109
Zn 0.759 0.316 0.879
Zn 0.795 0.864 0.782
Zn 0.380 0.981 0.558
Zn 0.414 0.529 0.460
Zn 0.619 0.646 0.219
Zn 0.651 0.195 0.121
Cu 0.704 0.051 0.000
Cu 0.703 0.460 0.000
Cu 0.089 0.763 0.670
Cu 0.589 0.083 0.670
Cu 0.517 0.384 0.340
Cu 0.517 0.790 0.340
F 0.295 0.864 0.782
F 0.739 0.068 0.935
F 0.260 0.316 0.879
F 0.817 0.104 0.724
F 0.739 0.509 0.935
F 0.778 0.091 0.830
F 0.817 0.683 0.724
F 0.777 0.589 0.830
F 0.914 0.529 0.461
F 0.359 0.742 0.616
F 0.880 0.981 0.558
F 0.432 0.777 0.404
F 0.360 0.163 0.615
F 0.397 0.754 0.509
F 0.432 0.336 0.405
F 0.397 0.256 0.509
F 0.151 0.194 0.122
F 0.602 0.397 0.275
F 0.119 0.646 0.219
F 0.670 0.443 0.066
F 0.602 0.839 0.275
F 0.635 0.420 0.170
F 0.671 0.002 0.066
F 0.635 0.920 0.170
Cs has 11 F at 2.92–3.15 Å; Zn has 6 F at 2.02–2.07 Å; Cu has 2 F at 1.80–1.83 Å.
By those neighbours, the Cs polyhedra share corners and faces with one another and form sheets; the Zn polyhedra share corners with one another and form sheets; no two Cu share an anion. All the bonds between cations and anions together form a three-dimensional network.

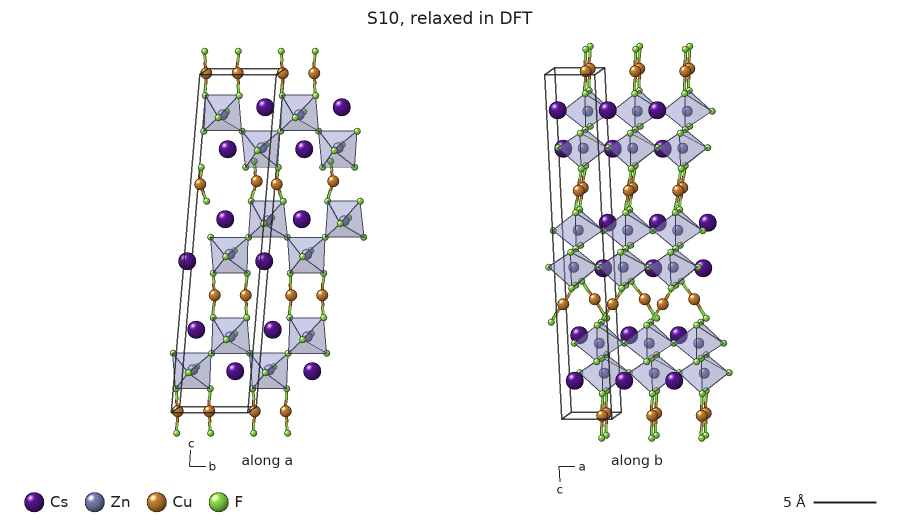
S10, relaxed in DFT, seen along a (left) and along b (right), with its conventional cell outlined. Polyhedra are drawn round Zn, and the bonds of Cs are left out.

Volume 16.57 Å³/atom. Energy +18.3 meV/atom above DFT's lowest, where the learned potential had +7.7 above its own lowest of these.
On the final k-mesh, 6×4×1, the largest force is 0.030 eV/Å.
The gap is 2.01 eV, and direct.
The valence top lies at k = (0.000, 0.000, 0.000) in the calculated cell's axes, and is 85% Cu d, 9% F p and 6% Cu s. Its inverse masses along x, y and z are 0.17, 0.36 and 0.00 per electron mass.
The conduction bottom lies at k = (0.000, 0.000, 0.000) in the calculated cell's axes, and is 44% Cu d, 21% Zn s, 10% F s, 9% F p and 8% Cu s. Its inverse masses along x, y and z are 1.14, 1.10 and 1.21 per electron mass.
The relaxation and the bands in r²SCAN+rVV10 took 961 s on 60 CPU cores (AMD EPYC).
In our DFT code, on that code's own k-mesh, r²SCAN without rVV10 gives a gap of 2.05 eV and the hybrid with 36.0% exact exchange 5.50 eV. That share is 1/ε∞, with ε∞ = 2.78 from r²SCAN's linear response for S1, since this one's own ε∞ wasn't calculated. Adding the shift gives 5.45 eV.
The density of states per eV and atom, smeared by 0.1 eV, against the energy in eV from the valence top. An orbital's share counts only what lies in the atoms' spheres. Energies with no states are left out. Columns: total, F p, Cu d, Zn s, Zn d, Cs p, Cs d.
-8.0: 0.31 0.06 0.01 0.00 0.01 0.17 0.00
-7.8: 0.74 0.18 0.02 0.01 0.03 0.34 0.00
-7.6: 1.47 0.33 0.02 0.03 0.07 0.71 0.00
-7.4: 1.49 0.33 0.02 0.03 0.09 0.74 0.00
-7.2: 1.18 0.34 0.02 0.03 0.17 0.42 0.00
-7.0: 1.09 0.37 0.02 0.02 0.32 0.22 0.00
-6.8: 0.73 0.29 0.02 0.01 0.22 0.09 0.00
-6.6: 0.61 0.29 0.02 0.01 0.16 0.03 0.00
-6.4: 0.56 0.27 0.01 0.01 0.16 0.02 0.00
-6.2: 1.11 0.49 0.02 0.01 0.34 0.05 0.00
-6.0: 1.25 0.52 0.02 0.00 0.41 0.08 0.00
-5.8: 1.41 0.49 0.02 0.00 0.60 0.11 0.00
-5.6: 1.59 0.37 0.01 0.00 0.90 0.15 0.00
-5.4: 0.65 0.16 0.00 0.00 0.38 0.05 0.00
-5.2: 0.64 0.25 0.02 0.00 0.26 0.02 0.00
-5.0: 1.07 0.48 0.04 0.00 0.38 0.03 0.00
-4.8: 1.37 0.72 0.07 0.00 0.33 0.06 0.00
-4.6: 1.64 0.94 0.06 0.00 0.31 0.09 0.00
-4.4: 0.93 0.57 0.02 0.00 0.15 0.05 0.00
-4.2: 0.42 0.24 0.01 0.00 0.09 0.02 0.00
-4.0: 0.97 0.54 0.01 0.00 0.26 0.02 0.00
-3.8: 1.77 1.15 0.01 0.00 0.26 0.06 0.00
-3.6: 1.99 1.30 0.02 0.00 0.28 0.11 0.00
-3.4: 1.71 1.12 0.01 0.00 0.27 0.07 0.00
-3.2: 0.64 0.39 0.01 0.00 0.15 0.01 0.00
-3.0: 0.23 0.11 0.00 0.00 0.09 0.00 0.00
-2.8: 0.26 0.12 0.01 0.00 0.11 0.00 0.00
-2.6: 0.27 0.12 0.01 0.00 0.11 0.00 0.00
-2.4: 0.32 0.10 0.08 0.00 0.09 0.00 0.00
-2.2: 0.34 0.05 0.19 0.00 0.04 0.00 0.00
-2.0: 0.15 0.02 0.09 0.00 0.01 0.00 0.00
-1.8: 0.25 0.00 0.22 0.00 0.00 0.00 0.00
-1.6: 0.38 0.00 0.33 0.00 0.00 0.00 0.00
-1.4: 0.74 0.02 0.62 0.00 0.00 0.00 0.00
-1.2: 1.51 0.06 1.31 0.00 0.00 0.00 0.00
-1.0: 1.42 0.11 1.23 0.00 0.00 0.00 0.00
-0.8: 0.86 0.06 0.74 0.00 0.00 0.00 0.00
-0.6: 0.70 0.05 0.59 0.00 0.00 0.00 0.00
-0.4: 0.40 0.03 0.33 0.00 0.00 0.00 0.00
-0.2: 0.29 0.02 0.23 0.00 0.00 0.00 0.00
0.0: 0.11 0.01 0.08 0.00 0.00 0.00 0.00
2.0: 0.01 0.00 0.00 0.00 0.00 0.00 0.00
2.2: 0.04 0.00 0.01 0.00 0.00 0.00 0.00
2.4: 0.10 0.01 0.03 0.01 0.00 0.00 0.00
2.6: 0.14 0.02 0.04 0.01 0.00 0.00 0.00
2.8: 0.20 0.03 0.05 0.01 0.00 0.00 0.00
3.0: 0.13 0.01 0.02 0.00 0.00 0.00 0.00
3.2: 0.16 0.02 0.03 0.00 0.00 0.00 0.00
3.4: 0.11 0.01 0.01 0.00 0.00 0.00 0.00
3.6: 0.09 0.01 0.01 0.00 0.00 0.00 0.00
3.8: 0.21 0.02 0.03 0.01 0.00 0.00 0.00
4.0: 0.15 0.02 0.01 0.02 0.00 0.00 0.00
4.2: 0.13 0.01 0.01 0.02 0.00 0.00 0.00
4.4: 0.15 0.01 0.01 0.02 0.00 0.00 0.00
4.6: 0.17 0.02 0.01 0.02 0.00 0.00 0.00
4.8: 0.15 0.02 0.01 0.02 0.00 0.00 0.00
5.0: 0.22 0.02 0.01 0.03 0.00 0.00 0.01
5.2: 0.21 0.03 0.01 0.05 0.00 0.00 0.01
5.4: 0.30 0.04 0.01 0.05 0.00 0.00 0.01
5.6: 0.23 0.03 0.00 0.05 0.00 0.00 0.01
5.8: 0.34 0.04 0.01 0.06 0.00 0.00 0.02
6.0: 0.28 0.03 0.01 0.04 0.00 0.00 0.02
6.2: 0.21 0.02 0.00 0.03 0.00 0.00 0.03
6.4: 0.30 0.03 0.01 0.03 0.00 0.00 0.05
6.6: 0.26 0.03 0.00 0.02 0.00 0.00 0.05
6.8: 0.26 0.01 0.00 0.01 0.00 0.00 0.07
7.0: 0.32 0.02 0.00 0.01 0.00 0.00 0.07
7.2: 0.35 0.02 0.00 0.00 0.00 0.00 0.08
7.4: 0.36 0.02 0.00 0.00 0.00 0.00 0.10
7.6: 0.38 0.02 0.00 0.01 0.00 0.00 0.10
7.8: 0.48 0.03 0.01 0.01 0.00 0.01 0.12
8.0: 0.51 0.04 0.01 0.01 0.00 0.00 0.12
8.2: 0.48 0.03 0.01 0.01 0.00 0.00 0.12
8.4: 0.57 0.04 0.01 0.01 0.00 0.01 0.16
8.6: 0.52 0.04 0.00 0.01 0.00 0.00 0.15
8.8: 0.42 0.04 0.00 0.02 0.00 0.00 0.12
9.0: 0.53 0.05 0.01 0.03 0.00 0.00 0.16
9.2: 0.66 0.05 0.01 0.03 0.00 0.01 0.21
9.4: 0.59 0.04 0.01 0.02 0.00 0.01 0.19
9.6: 0.73 0.05 0.01 0.03 0.00 0.01 0.25
9.8: 0.66 0.04 0.01 0.03 0.00 0.01 0.21
10.0: 0.45 0.03 0.00 0.02 0.00 0.01 0.13
10.2: 0.34 0.03 0.00 0.01 0.00 0.01 0.06
10.4: 0.34 0.03 0.00 0.01 0.00 0.01 0.05

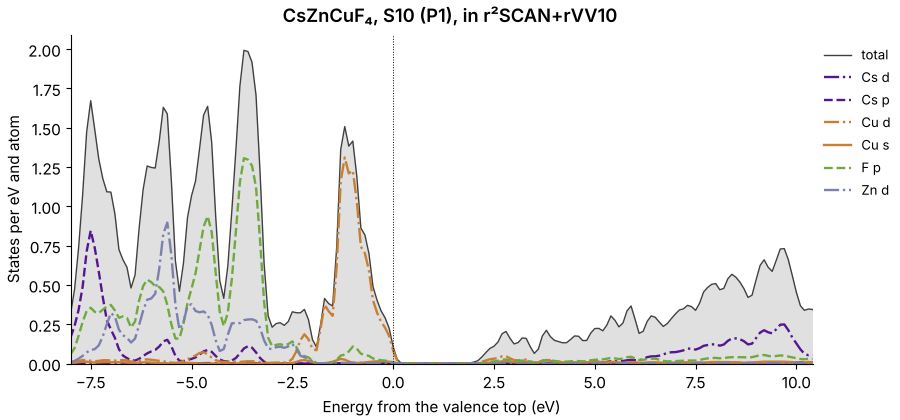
Density of states of S10, smeared by 0.1 eV. The gap on the k-mesh is 2.01 eV. The valence top has most weight on Cu d, and the conduction bottom on Cu d. No bands along a path were calculated for this cell of 42 atoms.

S102, an ordered state, has 56 atoms in the cell that was calculated.
Relaxed:
P1; a 9.701, b 9.712, c 9.965, α 87.8, β 88.7, γ 83.9
Cs 0.611 0.340 0.342
Cs 0.408 0.625 0.629
Cs 0.651 0.876 0.893
Cs 0.352 0.127 0.105
Cs 0.127 0.843 0.342
Cs 0.907 0.135 0.616
Cs 0.163 0.408 0.881
Cs 0.889 0.594 0.119
Zn 0.281 0.753 0.994
Zn 0.014 0.012 0.968
Zn 0.512 0.723 0.280
Zn 0.541 0.252 0.718
Zn 0.772 0.993 0.216
Zn 0.535 0.490 0.993
Zn 0.999 0.231 0.263
Zn 0.034 0.762 0.708
Cu 0.488 0.997 0.505
Cu 0.271 0.232 0.491
Cu 0.290 0.013 0.696
Cu 0.778 0.242 0.978
Cu 0.006 0.497 0.490
Cu 0.778 0.700 0.502
Cu 0.793 0.509 0.701
Cu 0.246 0.477 0.272
F 0.167 0.904 0.627
F 0.602 0.113 0.575
F 0.408 0.110 0.789
F 0.682 0.834 0.274
F 0.459 0.389 0.841
F 0.395 0.825 0.139
F 0.600 0.593 0.149
F 0.691 0.164 0.835
F 0.407 0.409 0.112
F 0.453 0.670 0.911
F 0.389 0.327 0.583
F 0.418 0.862 0.415
F 0.635 0.620 0.429
F 0.634 0.110 0.132
F 0.212 0.942 0.935
F 0.868 0.090 0.339
F 0.677 0.386 0.635
F 0.111 0.610 0.578
F 0.906 0.623 0.783
F 0.128 0.365 0.192
F 0.941 0.908 0.822
F 0.850 0.303 0.136
F 0.068 0.081 0.143
F 0.181 0.694 0.833
F 0.897 0.897 0.089
F 0.005 0.187 0.874
F 0.896 0.820 0.559
F 0.918 0.374 0.398
F 0.146 0.149 0.398
F 0.173 0.651 0.115
F 0.717 0.474 0.913
F 0.365 0.594 0.345
Cs has 5 to 11 F at 2.74–3.39 Å (uncounted ones from 3.35); Zn has 4 to 6 F at 1.86–2.11 Å; Cu has 2 F at 1.82–1.89 Å.
By those neighbours, the Cs polyhedra share corners, edges and faces with one another and form a three-dimensional network; the Zn polyhedra share corners with one another and form chains; no two Cu share an anion. All the bonds between cations and anions together form a three-dimensional network.
Volume 16.66 Å³/atom. Energy +26.9 meV/atom above DFT's lowest, where the learned potential had +21.3 above its own lowest of these.
On the final k-mesh, 3×3×3, the largest force is 0.017 eV/Å.
The gap is 1.03 eV, and the smallest direct one 1.04 eV.
The valence top lies at k = (-0.333, 0.333, 0.333) in the calculated cell's axes, and is 83% Cu d, 10% F p and 5% Cu s. Its inverse masses along x, y and z are 0.02, 0.02 and 0.02 per electron mass.
The conduction bottom lies at k = (0.000, 0.000, 0.000) in the calculated cell's axes, and is 50% Cu d, 12% F p, 11% Zn s, 10% Cu s and 8% F s. Its inverse masses along x, y and z are 1.17, 1.14 and 0.97 per electron mass.
The relaxation and the bands in r²SCAN+rVV10 took 9717 s on 60 CPU cores (Intel(R) Xeon(R) Processor).
In our DFT code, on that code's own k-mesh, r²SCAN without rVV10 gives a gap of 1.06 eV and the hybrid with 36.0% exact exchange 4.57 eV. That share is 1/ε∞, with ε∞ = 2.78 from r²SCAN's linear response for S1, since this one's own ε∞ wasn't calculated. Adding the shift gives 4.54 eV.

S131, an ordered state, has 14 atoms in the cell that was calculated.
Relaxed:
P2/m; a 6.516, b 3.995, c 9.336, α 90.0, β 105.2, γ 90.0
Cs 1c 0.000 0.000 0.500
Cs 1d 0.500 0.000 0.000
Zn 2n 0.514 0.500 0.340
Cu 2n 0.984 0.500 0.824
F 2n 0.278 0.500 0.142
F 2m 0.470 0.000 0.675
F 2n 0.290 0.500 0.452
F 2n 0.235 0.500 0.772
Cs has 10 F at 2.86–3.28 Å; Zn has 6 F at 2.01–2.16 Å; Cu has 2 F at 1.82 Å.
By those neighbours, the Cs polyhedra share corners and faces with one another and form sheets; the Zn polyhedra share corners and edges with one another and form chains; no two Cu share an anion. All the bonds between cations and anions together form a three-dimensional network.
Volume 16.75 Å³/atom. Energy +43.1 meV/atom above DFT's lowest, where the learned potential had +23.7 above its own lowest of these.
On the final k-mesh, 6×4×3, the largest force is 0.013 eV/Å.
The gap is 2.20 eV, and the smallest direct one 2.46 eV.
The valence top lies at E, and is 81% Cu d, 9% Cu s and 8% F p. Its inverse masses along x, y and z are 0.22, 0.40 and 0.36 per electron mass.
The conduction bottom lies at Γ, and is 47% Cu d, 16% Zn s, 10% F s, 9% Cu s and 8% F p. Its inverse masses along x, y and z are 1.87, 1.09 and 0.98 per electron mass.
The relaxation and the bands in r²SCAN+rVV10 took 670 s on 16 CPU cores (AMD EPYC).
In our DFT code, on that code's own k-mesh, r²SCAN without rVV10 gives a gap of 2.29 eV and the hybrid with 36.0% exact exchange 5.73 eV. That share is 1/ε∞, with ε∞ = 2.78 from r²SCAN's linear response for S1, since this one's own ε∞ wasn't calculated. Adding the shift gives 5.64 eV.

S168, an ordered state, has 14 atoms in the cell that was calculated.
Relaxed:
C2/m; a 16.679, b 4.224, c 6.798, α 90.0, β 107.7, γ 90.0
Cs 4i 0.378 0.500 0.516
Zn 4i 0.092 0.500 0.013
Cu 4i 0.231 0.000 0.093
F 4i 0.306 0.000 0.745
F 4i 0.347 0.000 0.205
F 4i 0.390 0.500 0.990
F 4i 0.018 0.500 0.202
Cs has 8 F at 2.92–3.16 Å; Zn has 6 F at 1.97–2.13 Å; Cu has 2 F at 1.86–1.91 Å.
By those neighbours, the Cs polyhedra share edges and faces with one another and form chains; the Zn polyhedra share corners and edges with one another and form chains; no two Cu share an anion. All the bonds between cations and anions together form a three-dimensional network.
Volume 16.29 Å³/atom. Energy +21.0 meV/atom above DFT's lowest, where the learned potential had +25.8 above its own lowest of these.
On the final k-mesh, 6×4×3, the largest force is 0.020 eV/Å.
The gap is 1.76 eV, and the smallest direct one 1.81 eV.
The valence top lies at 0.5 of the way from Γ to C, and is 87% Cu d and 9% F p. Its inverse masses along x, y and z are 0.04, 0.33 and 0.01 per electron mass.
The conduction bottom lies at Γ, and is 36% Cu d, 15% Zn s, 14% Cu s, 12% F p and 12% F s. Its inverse masses along x, y and z are 1.81, 1.23 and 1.25 per electron mass.
The relaxation and the bands in r²SCAN+rVV10 took 847 s on 16 CPU cores (Intel(R) Xeon(R) Processor).
In our DFT code, on that code's own k-mesh, r²SCAN without rVV10 gives a gap of 1.81 eV and the hybrid with 36.0% exact exchange 5.46 eV. That share is 1/ε∞, with ε∞ = 2.78 from r²SCAN's linear response for S1, since this one's own ε∞ wasn't calculated. Adding the shift gives 5.41 eV.

S2, an ordered state, has 56 atoms in the cell that was calculated.
Its relaxation, from the learned potential's structure, with the volume in Å³/atom, the pressure in GPa, the largest force in eV/Å and the energy in meV/atom above the last step's:
16.496 -0.31 0.290 +4.04
16.168 +0.43 0.298 +2.85
16.098 +0.30 0.125 +0.54
16.138 -0.03 0.136 +0.12
16.138 +0.04 0.052 +0.06
16.162 -0.11 0.010 +0.02
16.128 +0.12 0.026 0.00
16.145 -0.01 0.007 0.00
Relaxed:
P-1; a 6.198, b 7.217, c 20.288, α 87.4, β 88.5, γ 86.1
Cs 2i 0.287 0.042 0.069
Cs 2i 0.692 0.486 0.813
Cs 2i 0.238 0.050 0.568
Cs 2i 0.756 0.464 0.314
Zn 2i 0.472 0.013 0.750
Zn 2i 0.970 0.013 0.748
Zn 2i 0.810 0.766 0.113
Zn 2i 0.744 0.790 0.611
Cu 2i 0.211 0.535 0.995
Cu 2i 0.198 0.732 0.887
Cu 1g 0.000 0.500 0.500
Cu 1h 0.500 0.500 0.500
Cu 2i 0.261 0.702 0.395
F 2i 0.217 0.957 0.927
F 2i 0.372 0.335 0.959
F 2i 0.170 0.506 0.849
F 2i 0.970 0.161 0.828
F 2i 0.560 0.831 0.170
F 2i 0.269 0.130 0.209
F 2i 0.928 0.294 0.951
F 2i 0.765 0.153 0.215
F 2i 0.269 0.934 0.430
F 2i 0.469 0.286 0.458
F 2i 0.241 0.482 0.354
F 2i 0.029 0.141 0.331
F 2i 0.502 0.852 0.671
F 2i 0.212 0.153 0.707
F 2i 0.012 0.288 0.455
F 2i 0.705 0.178 0.712
Cs has 6 to 10 F at 2.79–3.39 Å (uncounted ones from 3.39); Zn has 6 F at 1.94–2.12 Å; Cu has 2 or 3 F at 1.82–2.20 Å.
By those neighbours, the Cs polyhedra share corners, edges and faces with one another and form a three-dimensional network; the Zn polyhedra share corners and edges with one another and form chains; no two Cu share an anion. All the bonds between cations and anions together form a three-dimensional network.

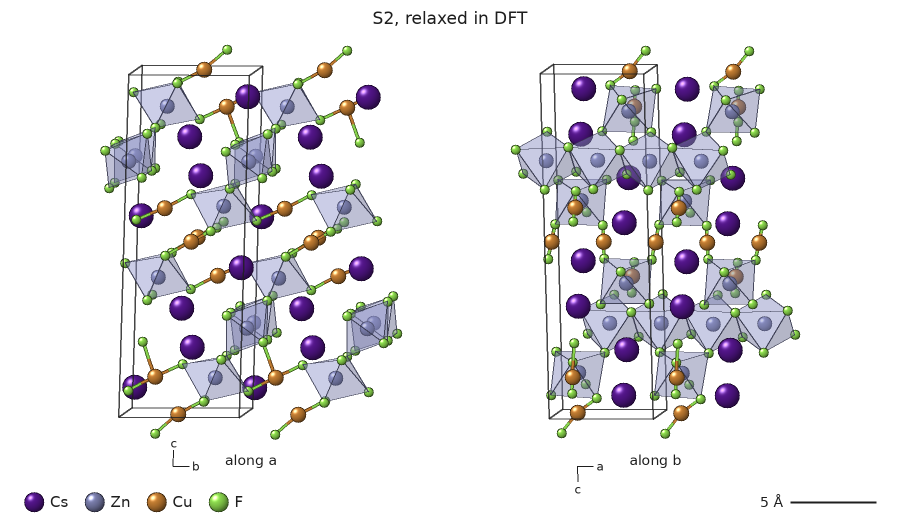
S2, relaxed in DFT, seen along a (left) and along b (right), with its conventional cell outlined. Polyhedra are drawn round Zn, and the bonds of Cs are left out.

Volume 16.14 Å³/atom. Energy +6.3 meV/atom above DFT's lowest, where the learned potential had +6.2 above its own lowest of these.
On the final k-mesh, 4×3×1, the largest force is 0.010 eV/Å.
The gap is 1.68 eV, and direct.
The valence top lies at k = (0.000, 0.000, 0.000) in the calculated cell's axes, and is 84% Cu d, 10% F p and 3% Cu s. Its inverse masses along x, y and z are 0.02, 0.15 and -0.01 per electron mass.
The conduction bottom lies at k = (0.000, 0.000, 0.000) in the calculated cell's axes, and is 50% Cu d, 13% F p, 11% Cu s, 9% Zn s and 8% F s. Its inverse masses along x, y and z are 0.85, 1.34 and 0.59 per electron mass.
The relaxation and the bands in r²SCAN+rVV10 took 4730 s on 60 CPU cores (AMD EPYC).
In our DFT code, on that code's own k-mesh, r²SCAN without rVV10 gives a gap of 1.71 eV and the hybrid with 36.0% exact exchange 5.21 eV. That share is 1/ε∞, with ε∞ = 2.78 from r²SCAN's linear response for S1, since this one's own ε∞ wasn't calculated. Adding the shift gives 5.18 eV.
The density of states per eV and atom, smeared by 0.1 eV, against the energy in eV from the valence top. An orbital's share counts only what lies in the atoms' spheres. Energies with no states are left out. Columns: total, F p, Cu d, Zn d, Cs p, Cs d.
-8.0: 1.10 0.15 0.01 0.02 0.71 0.00
-7.8: 1.04 0.15 0.01 0.03 0.67 0.00
-7.6: 0.75 0.18 0.01 0.04 0.37 0.00
-7.4: 0.66 0.28 0.02 0.14 0.10 0.00
-7.2: 0.70 0.31 0.02 0.21 0.04 0.00
-7.0: 0.52 0.24 0.02 0.15 0.02 0.00
-6.8: 0.53 0.26 0.01 0.13 0.02 0.00
-6.6: 1.09 0.48 0.02 0.34 0.05 0.00
-6.4: 1.52 0.65 0.03 0.51 0.06 0.00
-6.2: 1.27 0.53 0.02 0.44 0.07 0.00
-6.0: 1.15 0.47 0.02 0.40 0.07 0.00
-5.8: 0.89 0.39 0.01 0.29 0.05 0.00
-5.6: 0.84 0.37 0.01 0.29 0.03 0.00
-5.4: 1.01 0.43 0.02 0.39 0.02 0.00
-5.2: 1.40 0.68 0.05 0.43 0.02 0.00
-5.0: 1.46 0.80 0.05 0.35 0.03 0.00
-4.8: 1.74 0.96 0.05 0.43 0.04 0.00
-4.6: 1.63 0.91 0.04 0.41 0.04 0.00
-4.4: 1.13 0.65 0.02 0.27 0.03 0.00
-4.2: 0.68 0.41 0.01 0.15 0.02 0.00
-4.0: 0.61 0.41 0.01 0.09 0.02 0.00
-3.8: 1.31 0.84 0.02 0.23 0.05 0.00
-3.6: 1.04 0.62 0.01 0.25 0.04 0.00
-3.4: 0.59 0.32 0.01 0.18 0.01 0.00
-3.2: 0.47 0.24 0.01 0.17 0.01 0.00
-3.0: 0.44 0.22 0.01 0.16 0.00 0.00
-2.8: 0.36 0.17 0.02 0.13 0.00 0.00
-2.6: 0.60 0.26 0.04 0.23 0.01 0.00
-2.4: 0.39 0.15 0.05 0.14 0.00 0.00
-2.2: 0.22 0.02 0.16 0.01 0.00 0.00
-2.0: 0.48 0.01 0.38 0.00 0.00 0.00
-1.8: 0.55 0.02 0.45 0.00 0.00 0.00
-1.6: 0.73 0.05 0.62 0.00 0.00 0.00
-1.4: 0.98 0.04 0.86 0.00 0.00 0.00
-1.2: 1.21 0.05 1.06 0.00 0.00 0.00
-1.0: 1.36 0.09 1.20 0.00 0.00 0.00
-0.8: 0.62 0.04 0.54 0.00 0.00 0.00
-0.6: 0.26 0.02 0.21 0.00 0.00 0.00
-0.4: 0.15 0.01 0.12 0.00 0.00 0.00
-0.2: 0.22 0.02 0.17 0.00 0.00 0.00
0.0: 0.25 0.02 0.20 0.00 0.00 0.00
0.2: 0.01 0.00 0.01 0.00 0.00 0.00
1.6: 0.01 0.00 0.00 0.00 0.00 0.00
1.8: 0.03 0.00 0.01 0.00 0.00 0.00
2.0: 0.07 0.01 0.02 0.00 0.00 0.00
2.2: 0.12 0.02 0.04 0.00 0.00 0.00
2.4: 0.13 0.02 0.04 0.00 0.00 0.00
2.6: 0.15 0.02 0.04 0.00 0.00 0.00
2.8: 0.19 0.03 0.04 0.00 0.00 0.00
3.0: 0.10 0.01 0.01 0.00 0.00 0.00
3.2: 0.08 0.01 0.01 0.00 0.00 0.00
3.4: 0.10 0.01 0.01 0.00 0.00 0.00
3.6: 0.15 0.01 0.01 0.00 0.00 0.01
3.8: 0.17 0.01 0.01 0.00 0.00 0.01
4.0: 0.19 0.02 0.01 0.00 0.00 0.01
4.2: 0.17 0.02 0.00 0.00 0.00 0.01
4.4: 0.08 0.01 0.00 0.00 0.00 0.01
4.6: 0.09 0.01 0.00 0.00 0.00 0.01
4.8: 0.25 0.03 0.01 0.00 0.00 0.02
5.0: 0.22 0.02 0.01 0.00 0.00 0.02
5.2: 0.23 0.02 0.01 0.00 0.00 0.02
5.4: 0.24 0.03 0.01 0.00 0.00 0.03
5.6: 0.27 0.03 0.01 0.00 0.00 0.04
5.8: 0.39 0.04 0.01 0.00 0.01 0.06
6.0: 0.43 0.04 0.01 0.00 0.01 0.08
6.2: 0.43 0.03 0.01 0.00 0.01 0.10
6.4: 0.44 0.03 0.01 0.00 0.01 0.10
6.6: 0.42 0.03 0.01 0.00 0.01 0.09
6.8: 0.45 0.04 0.01 0.00 0.01 0.10
7.0: 0.39 0.03 0.00 0.00 0.01 0.10
7.2: 0.39 0.03 0.00 0.00 0.01 0.09
7.4: 0.40 0.03 0.00 0.00 0.01 0.10
7.6: 0.43 0.03 0.01 0.00 0.01 0.11
7.8: 0.38 0.03 0.00 0.00 0.01 0.10
8.0: 0.42 0.03 0.01 0.00 0.01 0.11
8.2: 0.48 0.03 0.01 0.00 0.01 0.13
8.4: 0.41 0.03 0.01 0.00 0.01 0.12
8.6: 0.49 0.04 0.01 0.00 0.01 0.14
8.8: 0.52 0.04 0.01 0.00 0.01 0.16
9.0: 0.54 0.04 0.01 0.00 0.01 0.18
9.2: 0.53 0.04 0.01 0.00 0.01 0.18
9.4: 0.46 0.03 0.01 0.00 0.01 0.14
9.6: 0.40 0.03 0.00 0.00 0.01 0.11
9.8: 0.43 0.03 0.00 0.00 0.01 0.11

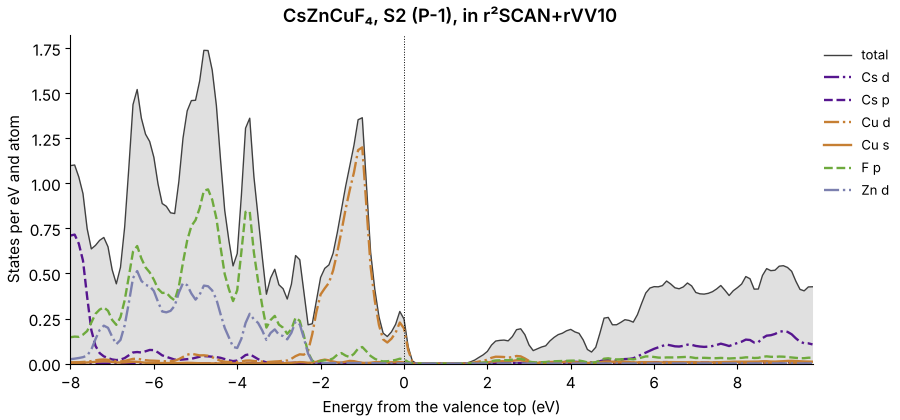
Density of states of S2, smeared by 0.1 eV. The gap on the k-mesh is 1.68 eV. The valence top has most weight on Cu d, and the conduction bottom on Cu d. No bands along a path were calculated for this cell of 56 atoms.

S3, an ordered state, has 28 atoms in the cell that was calculated.
Its relaxation, from the learned potential's structure, with the volume in Å³/atom, the pressure in GPa, the largest force in eV/Å and the energy in meV/atom above the last step's:
16.022 -0.29 0.183 +2.85
16.345 -1.16 0.157 +3.56
15.954 +0.01 0.080 +0.18
15.937 +0.08 0.014 0.00
Relaxed:
C2/c; a 18.765, b 4.022, c 12.546, α 90.0, β 109.5, γ 90.0
Cs 8f 0.904 0.509 0.077
Zn 8f 0.924 0.001 0.337
Cu 8f 0.750 0.751 0.331
F 8f 0.575 0.001 0.163
F 8f 0.835 0.001 0.898
F 8f 0.835 0.003 0.187
F 4a 0.000 0.000 0.000
F 4e 0.000 0.003 0.250
Cs has 11 F at 2.95–3.16 Å; Zn has 6 F at 2.01–2.06 Å; Cu has 2 F at 1.83 Å.
By those neighbours, the Cs polyhedra share corners and faces with one another and form sheets; the Zn polyhedra share corners with one another and form sheets; no two Cu share an anion. All the bonds between cations and anions together form a three-dimensional network.

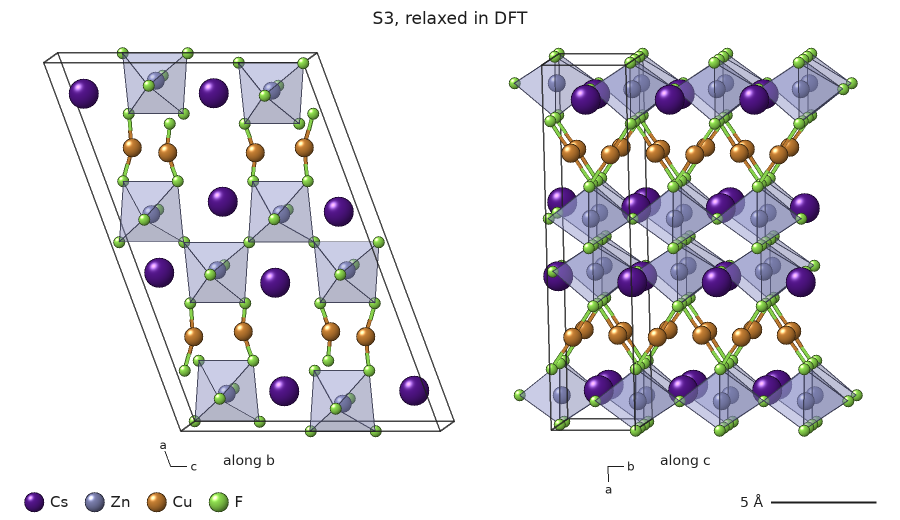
S3, relaxed in DFT, seen along b (left) and along c (right), with its conventional cell outlined. Polyhedra are drawn round Zn, and the bonds of Cs are left out.

Volume 15.94 Å³/atom. Energy +16.1 meV/atom above DFT's lowest, where the learned potential had +7.4 above its own lowest of these.
On the final k-mesh, 6×3×2, the largest force is 0.015 eV/Å.
The gap is 2.24 eV, and direct to within 0.005 eV.
The valence top lies at Γ, and is 85% Cu d, 9% F p and 6% Cu s. Its inverse masses along x, y and z are 0.07, 0.08 and 0.38 per electron mass.
The conduction bottom lies at Γ, and is 41% Cu d, 20% Zn s, 11% F s, 10% F p and 10% Cu s. Its inverse masses along x, y and z are 1.58, 1.36 and 1.19 per electron mass.
The relaxation and the bands in r²SCAN+rVV10 took 1030 s on 60 CPU cores (Intel(R) Xeon(R) Processor).
In our DFT code, on that code's own k-mesh, r²SCAN without rVV10 gives a gap of 2.28 eV and the hybrid with 36.0% exact exchange 5.81 eV. That share is 1/ε∞, with ε∞ = 2.78 from r²SCAN's linear response for S1, since this one's own ε∞ wasn't calculated. Adding the shift gives 5.78 eV.
The bands nearest the valence top, in eV from it:
Γ: -0.70 -0.67 -0.65 -0.64 -0.44 -0.44 -0.18 0.00 2.24 2.84 3.56 4.13 4.86 5.00 5.18 5.21
C: -0.60 -0.60 -0.59 -0.59 -0.35 -0.31 -0.27 -0.23 3.81 3.92 4.01 4.21 4.72 4.90 5.67 6.19
C_2: -0.60 -0.60 -0.59 -0.59 -0.35 -0.31 -0.27 -0.23 3.81 3.92 4.01 4.21 4.72 4.90 5.67 6.19
Y_2: -0.69 -0.67 -0.66 -0.65 -0.44 -0.42 -0.18 -0.01 2.71 2.84 3.54 3.56 4.41 5.00 5.21 5.29
M_2: -0.69 -0.69 -0.65 -0.65 -0.43 -0.43 -0.09 -0.09 2.73 2.73 3.84 3.84 4.18 4.18 5.56 5.56
D: -0.59 -0.59 -0.59 -0.59 -0.33 -0.33 -0.26 -0.26 3.90 3.90 4.05 4.05 4.92 4.92 5.82 5.82
D_2: -0.59 -0.59 -0.59 -0.59 -0.33 -0.33 -0.26 -0.26 3.90 3.90 4.05 4.05 4.92 4.92 5.82 5.82
A: -0.69 -0.69 -0.65 -0.65 -0.44 -0.44 -0.09 -0.09 2.52 2.52 3.83 3.83 4.72 4.72 5.34 5.34
L_2: -0.59 -0.59 -0.59 -0.59 -0.33 -0.32 -0.27 -0.25 3.90 3.94 4.01 4.04 4.89 4.97 5.78 5.96
V_2: -0.60 -0.59 -0.59 -0.59 -0.34 -0.33 -0.26 -0.25 3.90 3.92 4.06 4.06 4.80 4.83 5.68 6.25
0.5 of the way from Γ to C: -0.69 -0.68 -0.63 -0.62 -0.47 -0.44 -0.18 -0.06 2.89 3.11 3.94 4.74 5.18 5.27 5.39 5.55
0.5 of the way from C_2 to Y_2: -0.69 -0.68 -0.64 -0.63 -0.46 -0.43 -0.19 -0.06 2.99 3.05 3.86 4.47 4.75 5.26 5.38 5.54
0.5 of the way from Y_2 to Γ: -0.69 -0.67 -0.65 -0.65 -0.44 -0.43 -0.18 0.00 2.43 2.83 3.58 3.89 4.55 4.89 5.33 5.37
0.5 of the way from Γ to M_2: -0.69 -0.68 -0.65 -0.65 -0.43 -0.43 -0.15 -0.03 2.41 2.84 3.69 3.96 4.45 4.54 5.39 5.60
0.5 of the way from M_2 to D: -0.68 -0.68 -0.63 -0.63 -0.45 -0.45 -0.12 -0.12 3.03 3.03 4.21 4.21 4.88 4.88 5.37 5.37
0.5 of the way from D_2 to A: -0.69 -0.69 -0.63 -0.63 -0.46 -0.46 -0.12 -0.12 2.97 2.97 4.25 4.25 5.24 5.24 5.35 5.35
0.5 of the way from A to Γ: -0.70 -0.68 -0.65 -0.64 -0.44 -0.44 -0.15 -0.02 2.32 2.73 3.64 4.03 4.76 4.83 5.24 5.35
0.5 of the way from L_2 to Γ: -0.69 -0.68 -0.63 -0.62 -0.46 -0.45 -0.16 -0.07 2.88 3.06 3.99 4.53 5.11 5.25 5.33 5.43
0.5 of the way from Γ to V_2: -0.69 -0.68 -0.63 -0.62 -0.46 -0.44 -0.18 -0.06 2.87 3.07 3.91 4.66 5.09 5.31 5.39 5.52
The density of states per eV and atom, smeared by 0.1 eV, against the energy in eV from the valence top. An orbital's share counts only what lies in the atoms' spheres. Energies with no states are left out. Columns: total, F p, Cu s, Cu d, Zn s, Zn d, Cs p, Cs d.
-8.0: 0.32 0.05 0.00 0.00 0.00 0.01 0.19 0.00
-7.8: 0.67 0.11 0.00 0.01 0.00 0.02 0.38 0.00
-7.6: 1.61 0.29 0.01 0.01 0.02 0.06 0.89 0.00
-7.4: 1.41 0.30 0.01 0.01 0.04 0.08 0.72 0.00
-7.2: 0.82 0.24 0.00 0.01 0.03 0.09 0.30 0.00
-7.0: 0.97 0.34 0.01 0.01 0.02 0.34 0.15 0.00
-6.8: 0.69 0.26 0.01 0.02 0.01 0.24 0.08 0.00
-6.6: 0.80 0.38 0.02 0.04 0.01 0.18 0.06 0.00
-6.4: 0.83 0.39 0.01 0.02 0.01 0.23 0.03 0.00
-6.2: 1.00 0.44 0.01 0.02 0.01 0.30 0.05 0.00
-6.0: 1.19 0.50 0.01 0.03 0.00 0.38 0.07 0.00
-5.8: 1.33 0.51 0.00 0.02 0.00 0.50 0.10 0.00
-5.6: 1.63 0.48 0.00 0.02 0.00 0.80 0.14 0.00
-5.4: 0.87 0.22 0.00 0.01 0.00 0.49 0.07 0.00
-5.2: 0.59 0.22 0.00 0.01 0.00 0.26 0.02 0.00
-5.0: 0.87 0.36 0.01 0.03 0.00 0.34 0.03 0.00
-4.8: 1.13 0.57 0.00 0.04 0.00 0.33 0.03 0.00
-4.6: 1.39 0.75 0.00 0.05 0.00 0.32 0.06 0.00
-4.4: 1.32 0.80 0.00 0.04 0.00 0.22 0.05 0.00
-4.2: 0.68 0.45 0.00 0.02 0.00 0.08 0.03 0.00
-4.0: 0.83 0.51 0.00 0.01 0.00 0.17 0.02 0.00
-3.8: 1.96 1.24 0.00 0.02 0.00 0.34 0.06 0.01
-3.6: 2.00 1.29 0.00 0.02 0.00 0.32 0.10 0.00
-3.4: 1.71 1.12 0.00 0.01 0.00 0.28 0.07 0.00
-3.2: 0.65 0.37 0.00 0.01 0.00 0.18 0.01 0.00
-3.0: 0.21 0.10 0.00 0.00 0.00 0.09 0.00 0.00
-2.8: 0.27 0.12 0.00 0.01 0.00 0.11 0.00 0.00
-2.6: 0.24 0.11 0.00 0.01 0.00 0.10 0.00 0.00
-2.4: 0.29 0.14 0.00 0.01 0.00 0.13 0.00 0.00
-2.2: 0.10 0.05 0.00 0.00 0.00 0.04 0.00 0.00
-2.0: 0.07 0.03 0.00 0.00 0.00 0.03 0.00 0.00
-1.6: 0.02 0.00 0.00 0.01 0.00 0.00 0.00 0.00
-1.4: 0.66 0.02 0.04 0.52 0.00 0.00 0.00 0.00
-1.2: 0.98 0.02 0.03 0.82 0.00 0.00 0.00 0.00
-1.0: 0.91 0.02 0.00 0.84 0.00 0.00 0.00 0.00
-0.8: 1.42 0.08 0.00 1.27 0.00 0.00 0.00 0.00
-0.6: 1.74 0.13 0.01 1.51 0.00 0.01 0.00 0.00
-0.4: 0.66 0.04 0.01 0.56 0.00 0.00 0.00 0.00
-0.2: 0.48 0.03 0.03 0.37 0.00 0.00 0.00 0.00
0.0: 0.24 0.02 0.01 0.19 0.00 0.00 0.00 0.00
0.2: 0.01 0.00 0.00 0.01 0.00 0.00 0.00 0.00
2.2: 0.01 0.00 0.00 0.00 0.00 0.00 0.00 0.00
2.4: 0.02 0.00 0.00 0.01 0.00 0.00 0.00 0.00
2.6: 0.09 0.01 0.01 0.03 0.01 0.00 0.00 0.00
2.8: 0.16 0.02 0.02 0.04 0.01 0.00 0.00 0.00
3.0: 0.08 0.01 0.01 0.02 0.00 0.00 0.00 0.00
3.2: 0.16 0.02 0.02 0.03 0.00 0.00 0.00 0.00
3.4: 0.08 0.01 0.01 0.02 0.00 0.00 0.00 0.00
3.6: 0.06 0.01 0.00 0.01 0.00 0.00 0.00 0.00
3.8: 0.16 0.02 0.01 0.02 0.01 0.00 0.00 0.00
4.0: 0.30 0.04 0.03 0.03 0.01 0.00 0.00 0.01
4.2: 0.14 0.01 0.01 0.01 0.01 0.00 0.00 0.00
4.4: 0.13 0.01 0.00 0.00 0.01 0.00 0.00 0.00
4.6: 0.14 0.01 0.00 0.01 0.02 0.00 0.00 0.00
4.8: 0.23 0.02 0.01 0.01 0.02 0.00 0.00 0.01
5.0: 0.31 0.03 0.01 0.01 0.03 0.00 0.01 0.01
5.2: 0.17 0.02 0.00 0.00 0.04 0.00 0.00 0.01
5.4: 0.29 0.03 0.01 0.01 0.05 0.00 0.01 0.02
5.6: 0.32 0.03 0.01 0.01 0.05 0.00 0.00 0.02
5.8: 0.21 0.03 0.01 0.00 0.04 0.00 0.00 0.02
6.0: 0.27 0.04 0.01 0.00 0.06 0.00 0.00 0.03
6.2: 0.32 0.04 0.01 0.01 0.05 0.00 0.00 0.04
6.4: 0.33 0.03 0.01 0.01 0.02 0.00 0.00 0.06
6.6: 0.34 0.03 0.01 0.01 0.02 0.00 0.00 0.07
6.8: 0.27 0.02 0.01 0.00 0.01 0.00 0.00 0.07
7.0: 0.27 0.02 0.00 0.00 0.01 0.00 0.00 0.07
7.2: 0.26 0.01 0.00 0.00 0.00 0.00 0.00 0.07
7.4: 0.34 0.02 0.00 0.00 0.01 0.00 0.00 0.09
7.6: 0.30 0.02 0.00 0.00 0.01 0.00 0.00 0.07
7.8: 0.40 0.03 0.01 0.00 0.01 0.00 0.00 0.10
8.0: 0.58 0.04 0.01 0.01 0.01 0.00 0.01 0.15
8.2: 0.48 0.03 0.01 0.01 0.01 0.00 0.01 0.13
8.4: 0.59 0.04 0.01 0.01 0.01 0.00 0.01 0.18
8.6: 0.52 0.04 0.01 0.00 0.01 0.00 0.01 0.17
8.8: 0.38 0.03 0.00 0.00 0.02 0.00 0.00 0.12
9.0: 0.42 0.04 0.00 0.00 0.02 0.00 0.01 0.14
9.2: 0.50 0.04 0.00 0.00 0.02 0.00 0.01 0.18
9.4: 0.49 0.04 0.01 0.00 0.02 0.00 0.01 0.17
9.6: 0.68 0.06 0.01 0.01 0.03 0.00 0.01 0.21
9.8: 0.71 0.06 0.01 0.01 0.03 0.00 0.01 0.22
10.0: 0.35 0.03 0.01 0.00 0.02 0.00 0.01 0.10
10.2: 0.37 0.03 0.01 0.00 0.02 0.00 0.01 0.05
10.4: 0.33 0.03 0.01 0.00 0.01 0.00 0.01 0.04
10.6: 0.33 0.03 0.01 0.01 0.01 0.00 0.01 0.06
10.8: 0.33 0.02 0.01 0.01 0.01 0.00 0.00 0.06
11.0: 0.44 0.03 0.02 0.01 0.00 0.00 0.01 0.07
11.2: 0.48 0.04 0.02 0.01 0.00 0.00 0.01 0.07
11.4: 0.50 0.04 0.01 0.01 0.00 0.00 0.01 0.07

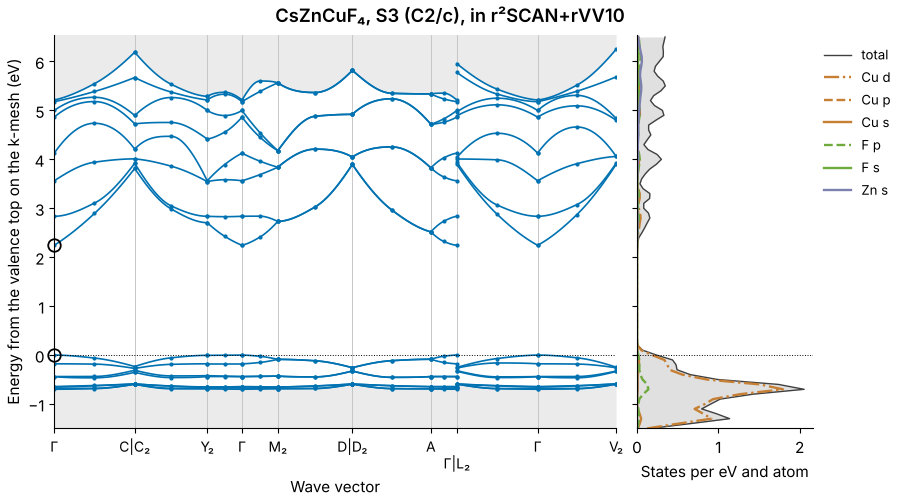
Bands and density of states of S3, in its cell of 28 atoms. The gap is 2.24 eV and direct. The valence top lies at Γ with most weight on Cu d, and the conduction bottom at Γ with most on Cu d. Dots are calculated levels and lines join them in order of energy; only 16 bands round the valence top were kept, and any others lie in the grey areas. Rings mark the band edges.

S32, an ordered state, has 56 atoms in the cell that was calculated.
Its relaxation, from the learned potential's structure, with the volume in Å³/atom, the pressure in GPa, the largest force in eV/Å and the energy in meV/atom above the last step's:
16.759 -0.32 0.241 +5.51
16.425 +0.35 0.237 +3.98
16.339 +0.31 0.172 +2.25
16.273 +0.21 0.227 +1.20
16.238 +0.04 0.219 +0.76
16.221 -0.01 0.219 +0.63
16.286 -0.07 0.143 +0.62
16.285 +0.11 0.233 +0.50
16.296 -0.16 0.042 +0.33
16.241 +0.17 0.047 +0.31
16.279 -0.05 0.081 +0.28
16.250 -0.03 0.077 +0.25
16.197 +0.06 0.111 +0.22
16.190 +0.20 0.080 +0.16
16.240 -0.11 0.336 +0.17
16.217 -0.02 0.075 +0.07
16.219 -0.07 0.235 +0.08
16.237 -0.07 0.209 +0.11
16.217 -0.04 0.064 +0.01
16.208 +0.05 0.097 0.00
16.221 +0.01 0.027 0.00
Relaxed:
P1; a 6.193, b 7.279, c 20.185, α 93.3, β 90.2, γ 90.4
Cs 0.762 0.471 0.063
Cs 0.264 0.513 0.429
Cs 0.261 0.003 0.305
Cs 0.763 0.968 0.185
Cs 0.764 0.423 0.565
Cs 0.265 0.560 0.934
Cs 0.263 0.027 0.813
Cs 0.768 0.951 0.675
Zn 0.513 0.483 0.249
Zn 0.012 0.484 0.248
Zn 0.263 0.715 0.115
Zn 0.762 0.258 0.385
Zn 0.511 0.480 0.748
Zn 0.021 0.479 0.748
Zn 0.266 0.688 0.608
Zn 0.763 0.235 0.881
Cu 0.529 0.965 0.494
Cu 0.000 0.965 0.494
Cu 0.763 0.766 0.393
Cu 0.262 0.202 0.104
Cu 0.482 0.016 0.006
Cu 0.043 0.014 0.005
Cu 0.764 0.750 0.866
Cu 0.265 0.180 0.602
F 0.764 0.534 0.427
F 0.262 0.437 0.070
F 0.760 0.986 0.352
F 0.262 0.988 0.151
F 0.995 0.317 0.325
F 0.499 0.650 0.173
F 0.027 0.651 0.173
F 0.529 0.318 0.325
F 0.760 0.352 0.201
F 0.264 0.618 0.295
F 0.988 0.183 0.454
F 0.487 0.801 0.051
F 0.537 0.182 0.453
F 0.044 0.796 0.049
F 0.260 0.328 0.209
F 0.765 0.641 0.289
F 0.756 0.844 0.950
F 0.264 0.410 0.568
F 0.760 0.024 0.820
F 0.268 0.961 0.642
F 0.995 0.366 0.835
F 0.502 0.625 0.667
F 0.030 0.626 0.667
F 0.536 0.368 0.835
F 0.764 0.337 0.710
F 0.268 0.634 0.787
F 0.988 0.211 0.953
F 0.496 0.757 0.540
F 0.535 0.210 0.952
F 0.036 0.758 0.540
F 0.264 0.311 0.714
F 0.769 0.657 0.779
Cs has 6 to 10 F at 2.79–3.42 Å (uncounted ones from 3.36); Zn has 5 or 6 F at 1.91–2.17 Å; Cu has 2 F at 1.80–1.88 Å.
By those neighbours, the Cs polyhedra share corners, edges and faces with one another and form a three-dimensional network; the Zn polyhedra share corners and edges with one another and form chains; no two Cu share an anion. All the bonds between cations and anions together form a three-dimensional network.

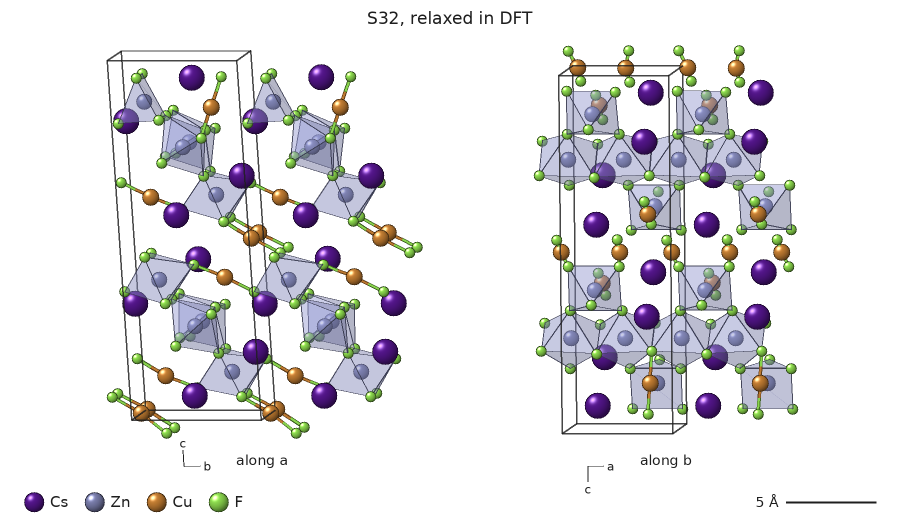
S32, relaxed in DFT, seen along a (left) and along b (right), with its conventional cell outlined. Polyhedra are drawn round Zn, and the bonds of Cs are left out.

Volume 16.22 Å³/atom. Energy +11.9 meV/atom above DFT's lowest, where the learned potential had +10.3 above its own lowest of these.
On the final k-mesh, 4×3×1, the largest force is 0.027 eV/Å.
The gap is 1.46 eV, and the smallest direct one 1.54 eV.
The valence top lies at k = (0.500, 0.000, 0.000) in the calculated cell's axes, and is 84% Cu d and 12% F p. Its inverse masses along x, y and z are 0.12, 0.23 and 0.00 per electron mass.
The conduction bottom lies at k = (0.000, 0.000, 0.000) in the calculated cell's axes, and is 51% Cu d, 13% F p, 11% Cu s, 9% Zn s and 8% F s. Its inverse masses along x, y and z are 0.81, 1.29 and 0.53 per electron mass.
The relaxation and the bands in r²SCAN+rVV10 took 9337 s on 60 CPU cores (Intel(R) Xeon(R) Processor).
In our DFT code, on that code's own k-mesh, r²SCAN without rVV10 gives a gap of 1.51 eV and the hybrid with 36.0% exact exchange 5.00 eV. That share is 1/ε∞, with ε∞ = 2.78 from r²SCAN's linear response for S1, since this one's own ε∞ wasn't calculated. Adding the shift gives 4.96 eV.
The density of states per eV and atom, smeared by 0.1 eV, against the energy in eV from the valence top. An orbital's share counts only what lies in the atoms' spheres. Energies with no states are left out. Columns: total, F p, Cu d, Zn d, Cs p, Cs d.
-8.0: 1.10 0.16 0.01 0.03 0.70 0.00
-7.8: 0.87 0.18 0.01 0.05 0.47 0.00
-7.6: 0.68 0.26 0.02 0.11 0.17 0.00
-7.4: 0.70 0.31 0.02 0.18 0.06 0.00
-7.2: 0.56 0.25 0.01 0.17 0.03 0.00
-7.0: 0.67 0.30 0.01 0.22 0.02 0.00
-6.8: 0.95 0.41 0.02 0.31 0.04 0.00
-6.6: 1.20 0.50 0.02 0.42 0.06 0.00
-6.4: 1.18 0.49 0.02 0.42 0.06 0.00
-6.2: 1.21 0.50 0.02 0.42 0.07 0.00
-6.0: 0.99 0.41 0.02 0.35 0.05 0.00
-5.8: 0.98 0.42 0.02 0.35 0.04 0.00
-5.6: 1.04 0.47 0.03 0.36 0.03 0.00
-5.4: 1.19 0.58 0.04 0.37 0.02 0.00
-5.2: 1.42 0.73 0.04 0.40 0.03 0.00
-5.0: 1.44 0.79 0.04 0.36 0.03 0.00
-4.8: 1.49 0.83 0.04 0.37 0.04 0.00
-4.6: 1.28 0.75 0.02 0.28 0.03 0.00
-4.4: 0.98 0.60 0.02 0.20 0.02 0.00
-4.2: 0.90 0.58 0.01 0.15 0.02 0.00
-4.0: 1.04 0.67 0.01 0.18 0.04 0.00
-3.8: 1.04 0.64 0.01 0.22 0.03 0.00
-3.6: 0.72 0.41 0.01 0.19 0.02 0.00
-3.4: 0.69 0.36 0.01 0.23 0.01 0.00
-3.2: 0.38 0.19 0.01 0.14 0.00 0.00
-3.0: 0.42 0.19 0.02 0.16 0.00 0.00
-2.8: 0.46 0.19 0.04 0.16 0.00 0.00
-2.6: 0.41 0.16 0.05 0.15 0.00 0.00
-2.4: 0.37 0.07 0.18 0.06 0.00 0.00
-2.2: 0.48 0.02 0.37 0.01 0.00 0.00
-2.0: 0.30 0.01 0.25 0.00 0.00 0.00
-1.8: 0.80 0.04 0.69 0.00 0.00 0.00
-1.6: 0.83 0.04 0.72 0.00 0.00 0.00
-1.4: 0.84 0.04 0.74 0.00 0.00 0.00
-1.2: 1.15 0.07 1.01 0.00 0.00 0.00
-1.0: 0.86 0.04 0.76 0.00 0.00 0.00
-0.8: 0.54 0.04 0.47 0.00 0.00 0.00
-0.6: 0.28 0.02 0.23 0.00 0.00 0.00
-0.4: 0.26 0.02 0.21 0.00 0.00 0.00
-0.2: 0.29 0.03 0.22 0.00 0.00 0.00
0.0: 0.15 0.02 0.12 0.00 0.00 0.00
0.2: 0.01 0.00 0.01 0.00 0.00 0.00
1.4: 0.01 0.00 0.00 0.00 0.00 0.00
1.6: 0.04 0.00 0.01 0.00 0.00 0.00
1.8: 0.09 0.01 0.03 0.00 0.00 0.00
2.0: 0.15 0.02 0.05 0.00 0.00 0.00
2.2: 0.11 0.02 0.03 0.00 0.00 0.00
2.4: 0.10 0.01 0.02 0.00 0.00 0.00
2.6: 0.09 0.01 0.01 0.00 0.00 0.00
2.8: 0.12 0.01 0.01 0.00 0.00 0.00
3.0: 0.23 0.02 0.02 0.00 0.01 0.01
3.2: 0.13 0.01 0.01 0.00 0.00 0.00
3.4: 0.08 0.01 0.01 0.00 0.00 0.00
3.6: 0.19 0.02 0.02 0.00 0.00 0.01
3.8: 0.14 0.01 0.01 0.00 0.00 0.01
4.0: 0.14 0.01 0.01 0.00 0.00 0.01
4.2: 0.17 0.02 0.01 0.00 0.00 0.01
4.4: 0.15 0.02 0.00 0.00 0.00 0.01
4.6: 0.20 0.02 0.01 0.00 0.00 0.02
4.8: 0.20 0.02 0.01 0.00 0.00 0.02
5.0: 0.20 0.02 0.01 0.00 0.00 0.02
5.2: 0.25 0.03 0.01 0.00 0.00 0.02
5.4: 0.25 0.03 0.01 0.00 0.00 0.03
5.6: 0.26 0.02 0.01 0.00 0.00 0.04
5.8: 0.38 0.04 0.01 0.00 0.01 0.07
6.0: 0.42 0.03 0.01 0.00 0.01 0.09
6.2: 0.40 0.03 0.00 0.00 0.01 0.09
6.4: 0.42 0.03 0.00 0.00 0.01 0.10
6.6: 0.49 0.04 0.01 0.00 0.01 0.12
6.8: 0.50 0.04 0.01 0.00 0.01 0.12
7.0: 0.37 0.03 0.00 0.00 0.01 0.09
7.2: 0.36 0.03 0.00 0.00 0.00 0.09
7.4: 0.44 0.03 0.01 0.00 0.01 0.11
7.6: 0.37 0.03 0.00 0.00 0.01 0.09
7.8: 0.43 0.03 0.01 0.00 0.01 0.12
8.0: 0.42 0.03 0.01 0.00 0.01 0.11
8.2: 0.47 0.04 0.01 0.00 0.01 0.13
8.4: 0.48 0.03 0.01 0.00 0.01 0.14
8.6: 0.57 0.04 0.01 0.00 0.01 0.17
8.8: 0.56 0.04 0.01 0.00 0.01 0.18
9.0: 0.53 0.04 0.01 0.00 0.01 0.17
9.2: 0.46 0.04 0.01 0.00 0.01 0.14
9.4: 0.42 0.03 0.00 0.00 0.01 0.12
9.6: 0.43 0.03 0.00 0.00 0.01 0.11

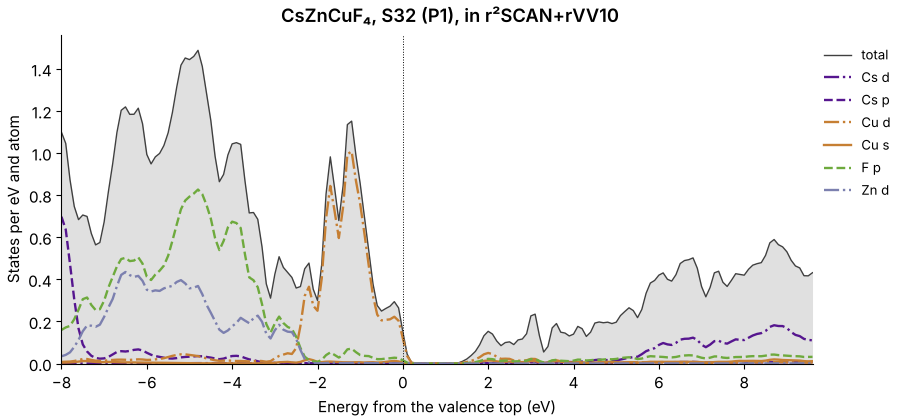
Density of states of S32, smeared by 0.1 eV. The gap on the k-mesh is 1.46 eV. The valence top has most weight on Cu d, and the conduction bottom on Cu d. No bands along a path were calculated for this cell of 56 atoms.

S4, an ordered state, has 56 atoms in the cell that was calculated.
Its relaxation, from the learned potential's structure, with the volume in Å³/atom, the pressure in GPa, the largest force in eV/Å and the energy in meV/atom above the last step's:
16.471 -0.24 0.203 +2.00
16.765 -1.13 0.197 +2.71
16.442 -0.07 0.104 +0.25
16.444 +0.02 0.090 +0.07
16.444 -0.07 0.016 0.00
Relaxed:
P-1; a 4.040, b 12.521, c 19.331, α 108.9, β 95.3, γ 90.0
Cs 2i 0.194 0.926 0.351
Cs 2i 0.102 0.583 0.165
Cs 2i 0.175 0.426 0.351
Cs 2i 0.102 0.083 0.165
Zn 2i 0.675 0.666 0.331
Zn 2i 0.614 0.842 0.183
Zn 2i 0.675 0.166 0.331
Zn 2i 0.609 0.342 0.183
Cu 2i 0.499 0.148 0.000
Cu 2i 0.000 0.169 0.500
Cu 2i 0.501 0.648 0.000
Cu 2i 0.500 0.669 0.500
F 2i 0.711 0.604 0.417
F 2i 0.113 0.843 0.184
F 2i 0.645 0.755 0.257
F 2i 0.645 0.004 0.257
F 2i 0.575 0.690 0.099
F 2i 0.717 0.104 0.417
F 2i 0.574 0.910 0.099
F 2i 0.717 0.815 0.417
F 2i 0.825 0.334 0.669
F 2i 0.175 0.166 0.331
F 2i 0.109 0.343 0.184
F 2i 0.642 0.255 0.257
F 2i 0.642 0.504 0.257
F 2i 0.573 0.190 0.099
F 2i 0.573 0.410 0.098
F 2i 0.710 0.315 0.417
Cs has 11 F at 2.93–3.15 Å; Zn has 6 F at 2.02–2.07 Å; Cu has 2 F at 1.80–1.83 Å.
By those neighbours, the Cs polyhedra share corners and faces with one another and form sheets; the Zn polyhedra share corners with one another and form sheets; no two Cu share an anion. All the bonds between cations and anions together form a three-dimensional network.

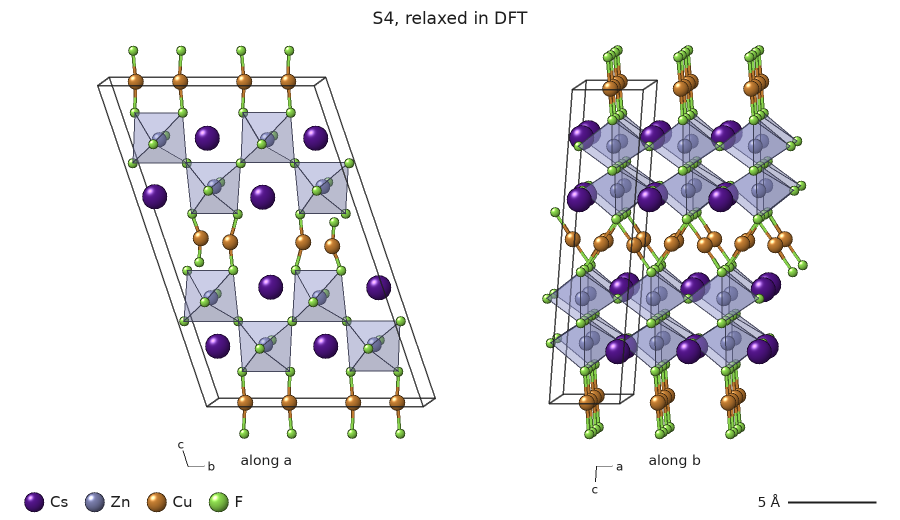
S4, relaxed in DFT, seen along a (left) and along b (right), with its conventional cell outlined. Polyhedra are drawn round Zn, and the bonds of Cs are left out.

Volume 16.44 Å³/atom. Energy +17.7 meV/atom above DFT's lowest, where the learned potential had +7.4 above its own lowest of these.
On the final k-mesh, 6×2×2, the largest force is 0.015 eV/Å.
The gap is 2.05 eV, and direct.
The valence top lies at k = (0.000, 0.000, 0.000) in the calculated cell's axes, and is 85% Cu d, 9% F p and 6% Cu s. Its inverse masses along x, y and z are 0.09, 0.42 and 0.01 per electron mass.
The conduction bottom lies at k = (0.000, 0.000, 0.000) in the calculated cell's axes, and is 44% Cu d, 20% Zn s, 10% F s, 10% F p and 8% Cu s. Its inverse masses along x, y and z are 1.14, 1.09 and 1.35 per electron mass.
The relaxation and the bands in r²SCAN+rVV10 took 3875 s on 60 CPU cores (AMD EPYC).
In our DFT code, on that code's own k-mesh, r²SCAN without rVV10 gives a gap of 2.10 eV and the hybrid with 36.0% exact exchange 5.54 eV. That share is 1/ε∞, with ε∞ = 2.78 from r²SCAN's linear response for S1, since this one's own ε∞ wasn't calculated. Adding the shift gives 5.49 eV.
The density of states per eV and atom, smeared by 0.1 eV, against the energy in eV from the valence top. An orbital's share counts only what lies in the atoms' spheres. Energies with no states are left out. Columns: total, F p, Cu d, Zn s, Zn d, Cs p, Cs d.
-8.0: 0.30 0.05 0.00 0.00 0.01 0.16 0.00
-7.8: 0.70 0.15 0.01 0.01 0.03 0.34 0.00
-7.6: 1.49 0.32 0.02 0.03 0.07 0.74 0.00
-7.4: 1.49 0.32 0.01 0.03 0.09 0.74 0.00
-7.2: 1.11 0.32 0.02 0.03 0.15 0.41 0.00
-7.0: 1.02 0.35 0.02 0.02 0.32 0.20 0.00
-6.8: 0.79 0.31 0.02 0.01 0.23 0.10 0.00
-6.6: 0.68 0.32 0.02 0.01 0.18 0.04 0.00
-6.4: 0.55 0.26 0.01 0.01 0.16 0.02 0.00
-6.2: 1.09 0.49 0.03 0.01 0.33 0.05 0.00
-6.0: 1.24 0.52 0.03 0.00 0.41 0.07 0.00
-5.8: 1.41 0.50 0.02 0.00 0.58 0.11 0.00
-5.6: 1.60 0.39 0.01 0.00 0.88 0.15 0.00
-5.4: 0.71 0.17 0.00 0.00 0.41 0.06 0.00
-5.2: 0.62 0.24 0.02 0.00 0.26 0.02 0.00
-5.0: 1.00 0.44 0.03 0.00 0.36 0.03 0.00
-4.8: 1.32 0.69 0.06 0.00 0.33 0.05 0.00
-4.6: 1.55 0.88 0.06 0.00 0.31 0.08 0.00
-4.4: 1.10 0.67 0.03 0.00 0.18 0.05 0.00
-4.2: 0.42 0.26 0.01 0.00 0.07 0.02 0.00
-4.0: 0.97 0.54 0.01 0.00 0.25 0.02 0.00
-3.8: 1.78 1.16 0.01 0.00 0.27 0.06 0.00
-3.6: 1.99 1.30 0.02 0.00 0.28 0.11 0.00
-3.4: 1.72 1.14 0.01 0.00 0.27 0.07 0.00
-3.2: 0.66 0.41 0.01 0.00 0.16 0.01 0.00
-3.0: 0.22 0.11 0.00 0.00 0.09 0.00 0.00
-2.8: 0.27 0.13 0.01 0.00 0.11 0.00 0.00
-2.6: 0.26 0.12 0.01 0.00 0.11 0.00 0.00
-2.4: 0.31 0.11 0.06 0.00 0.10 0.00 0.00
-2.2: 0.28 0.05 0.14 0.00 0.04 0.00 0.00
-2.0: 0.14 0.02 0.07 0.00 0.02 0.00 0.00
-1.8: 0.18 0.00 0.16 0.00 0.00 0.00 0.00
-1.6: 0.30 0.00 0.26 0.00 0.00 0.00 0.00
-1.4: 0.69 0.02 0.57 0.00 0.00 0.00 0.00
-1.2: 1.40 0.05 1.21 0.00 0.00 0.00 0.00
-1.0: 1.30 0.09 1.14 0.00 0.00 0.00 0.00
-0.8: 1.01 0.07 0.88 0.00 0.00 0.00 0.00
-0.6: 0.97 0.07 0.83 0.00 0.00 0.00 0.00
-0.4: 0.46 0.03 0.38 0.00 0.00 0.00 0.00
-0.2: 0.33 0.02 0.26 0.00 0.00 0.00 0.00
0.0: 0.14 0.01 0.11 0.00 0.00 0.00 0.00
0.2: 0.01 0.00 0.00 0.00 0.00 0.00 0.00
2.0: 0.01 0.00 0.00 0.00 0.00 0.00 0.00
2.2: 0.03 0.00 0.01 0.00 0.00 0.00 0.00
2.4: 0.08 0.01 0.02 0.01 0.00 0.00 0.00
2.6: 0.12 0.01 0.03 0.00 0.00 0.00 0.00
2.8: 0.20 0.03 0.05 0.01 0.00 0.00 0.00
3.0: 0.11 0.01 0.02 0.00 0.00 0.00 0.00
3.2: 0.16 0.02 0.03 0.00 0.00 0.00 0.00
3.4: 0.10 0.01 0.02 0.00 0.00 0.00 0.00
3.6: 0.08 0.01 0.01 0.00 0.00 0.00 0.00
3.8: 0.20 0.02 0.02 0.01 0.00 0.00 0.00
4.0: 0.19 0.02 0.02 0.02 0.00 0.00 0.00
4.2: 0.12 0.01 0.01 0.01 0.00 0.00 0.00
4.4: 0.16 0.01 0.01 0.02 0.00 0.00 0.00
4.6: 0.16 0.01 0.01 0.02 0.00 0.00 0.00
4.8: 0.20 0.02 0.01 0.03 0.00 0.00 0.01
5.0: 0.25 0.03 0.01 0.03 0.00 0.00 0.01
5.2: 0.17 0.02 0.00 0.04 0.00 0.00 0.01
5.4: 0.27 0.03 0.01 0.05 0.00 0.00 0.01
5.6: 0.22 0.03 0.01 0.04 0.00 0.00 0.01
5.8: 0.34 0.04 0.00 0.06 0.00 0.00 0.02
6.0: 0.25 0.03 0.01 0.04 0.00 0.00 0.02
6.2: 0.25 0.03 0.00 0.03 0.00 0.00 0.03
6.4: 0.31 0.03 0.01 0.02 0.00 0.00 0.05
6.6: 0.30 0.03 0.01 0.02 0.00 0.00 0.06
6.8: 0.28 0.02 0.00 0.01 0.00 0.00 0.07
7.0: 0.34 0.02 0.00 0.01 0.00 0.00 0.08
7.2: 0.32 0.02 0.00 0.00 0.00 0.00 0.08
7.4: 0.33 0.02 0.00 0.01 0.00 0.00 0.09
7.6: 0.38 0.02 0.00 0.01 0.00 0.00 0.10
7.8: 0.48 0.03 0.00 0.01 0.00 0.01 0.12
8.0: 0.49 0.04 0.01 0.01 0.00 0.00 0.12
8.2: 0.50 0.04 0.01 0.01 0.00 0.00 0.12
8.4: 0.55 0.04 0.01 0.01 0.00 0.01 0.16
8.6: 0.52 0.04 0.00 0.01 0.00 0.01 0.16
8.8: 0.43 0.04 0.00 0.02 0.00 0.00 0.13
9.0: 0.49 0.04 0.00 0.02 0.00 0.00 0.15
9.2: 0.63 0.05 0.01 0.03 0.00 0.01 0.21
9.4: 0.59 0.05 0.01 0.02 0.00 0.01 0.19
9.6: 0.69 0.05 0.01 0.03 0.00 0.01 0.23
9.8: 0.66 0.05 0.01 0.03 0.00 0.01 0.21
10.0: 0.41 0.03 0.00 0.01 0.00 0.01 0.12

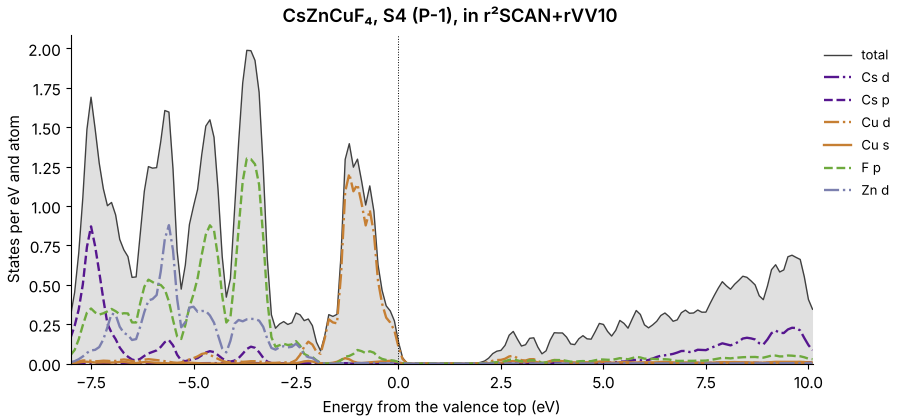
Density of states of S4, smeared by 0.1 eV. The gap on the k-mesh is 2.05 eV. The valence top has most weight on Cu d, and the conduction bottom on Cu d. No bands along a path were calculated for this cell of 56 atoms.

S41, an ordered state, has 28 atoms in the cell that was calculated.
Its relaxation, from the learned potential's structure, with the volume in Å³/atom, the pressure in GPa, the largest force in eV/Å and the energy in meV/atom above the last step's:
17.055 -0.39 0.227 +4.60
16.715 +0.12 0.231 +2.60
16.420 +0.25 0.130 +0.40
16.427 -0.18 0.093 +0.27
16.411 -0.04 0.036 0.00
Relaxed:
Pm; a 7.222, b 6.431, c 9.922, α 90.0, β 94.3, γ 90.0
Cs 1b 0.965 0.500 0.659
Cs 1a 0.045 0.000 0.378
Cs 1a 0.537 0.000 0.099
Cs 1b 0.488 0.500 0.865
Zn 2c 0.014 0.750 0.014
Zn 1a 0.223 0.000 0.734
Zn 1b 0.790 0.500 0.291
Cu 2c 0.516 0.768 0.516
Cu 1b 0.303 0.500 0.310
Cu 1a 0.718 0.000 0.721
F 1b 0.069 0.500 0.374
F 2c 0.726 0.723 0.429
F 1b 0.516 0.500 0.220
F 1a 0.492 0.000 0.799
F 2c 0.849 0.274 0.167
F 2c 0.180 0.775 0.863
F 2c 0.804 0.237 0.886
F 1a 0.131 0.000 0.098
F 2c 0.295 0.778 0.595
F 1b 0.153 0.500 0.076
F 1a 0.955 0.000 0.654
Cs has 7 to 11 F at 2.84–3.44 Å (uncounted ones from 3.43); Zn has 5 or 6 F at 1.90–2.12 Å; Cu has 2 F at 1.83–1.88 Å.
By those neighbours, the Cs polyhedra share corners, edges and faces with one another and form a three-dimensional network; the Zn polyhedra share corners with one another and form chains; no two Cu share an anion. All the bonds between cations and anions together form a three-dimensional network.

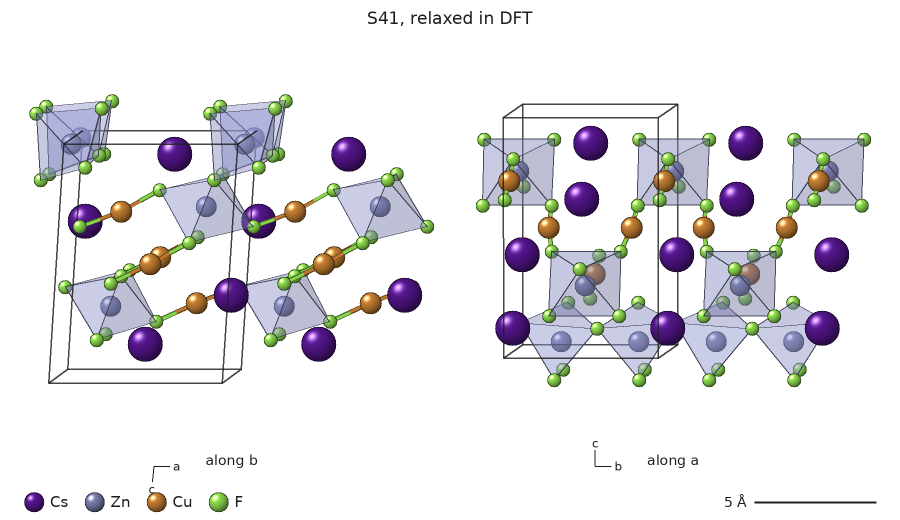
S41, relaxed in DFT, seen along b (left) and along a (right), with its conventional cell outlined. Polyhedra are drawn round Zn, and the bonds of Cs are left out.

Volume 16.41 Å³/atom. Energy +14.1 meV/atom above DFT's lowest, where the learned potential had +11.8 above its own lowest of these.
On the final k-mesh, 4×3×3, the largest force is 0.039 eV/Å.
The gap is 1.51 eV, and the smallest direct one 1.54 eV.
The valence top lies at D, and is 81% Cu d, 11% F p and 4% Cu s. Its inverse masses along x, y and z are 0.24, 0.00 and 0.08 per electron mass.
The conduction bottom lies at Γ, and is 50% Cu d, 12% F p, 11% Zn s, 10% Cu s and 8% F s. Its inverse masses along x, y and z are 1.48, 0.90 and 0.94 per electron mass.
The relaxation and the bands in r²SCAN+rVV10 took 3733 s on 60 CPU cores (AMD EPYC).
In our DFT code, on that code's own k-mesh, r²SCAN without rVV10 gives a gap of 1.54 eV and the hybrid with 36.0% exact exchange 4.85 eV. That share is 1/ε∞, with ε∞ = 2.78 from r²SCAN's linear response for S1, since this one's own ε∞ wasn't calculated. Adding the shift gives 4.82 eV.
The bands nearest the valence top, in eV from it:
Γ: -1.05 -0.97 -0.96 -0.84 -0.71 -0.68 -0.49 -0.02 1.52 2.67 3.11 3.22 4.02 4.42 5.06 5.39
Z: -1.17 -1.03 -0.90 -0.84 -0.71 -0.69 -0.39 -0.01 2.08 2.21 3.17 3.51 4.09 4.21 5.49 5.61
D: -1.17 -1.04 -0.90 -0.82 -0.71 -0.69 -0.40 0.01 2.14 2.31 3.05 3.25 4.36 4.42 5.22 5.48
B: -1.05 -0.96 -0.96 -0.84 -0.71 -0.69 -0.51 0.00 1.71 2.33 3.11 3.46 4.03 4.49 4.62 5.47
A: -1.09 -0.95 -0.94 -0.85 -0.72 -0.71 -0.50 -0.09 2.24 2.57 3.15 3.42 3.78 4.31 4.33 4.89
E: -1.19 -1.07 -0.90 -0.85 -0.72 -0.72 -0.44 -0.07 2.34 2.52 3.10 3.40 4.12 4.37 5.08 5.18
C_2: -1.19 -1.07 -0.89 -0.83 -0.72 -0.72 -0.46 -0.08 2.30 2.46 3.10 3.40 4.16 4.46 5.18 5.37
Y_2: -1.09 -0.96 -0.95 -0.87 -0.72 -0.72 -0.49 -0.08 2.17 2.55 3.19 3.44 3.74 4.31 4.58 4.92
0.5 of the way from Γ to Z: -1.17 -1.03 -0.90 -0.83 -0.71 -0.68 -0.43 -0.01 1.71 2.60 2.99 3.42 3.90 4.74 5.24 5.41
0.5 of the way from Z to D: -1.17 -1.04 -0.90 -0.83 -0.71 -0.69 -0.39 0.00 2.11 2.25 3.11 3.37 4.23 4.30 5.41 5.50
0.5 of the way from D to B: -1.17 -1.04 -0.90 -0.82 -0.71 -0.69 -0.45 0.00 1.85 2.53 2.79 3.58 3.87 4.82 5.13 5.31
0.5 of the way from B to Γ: -1.05 -0.96 -0.96 -0.84 -0.71 -0.68 -0.50 -0.01 1.60 2.51 3.09 3.37 4.03 4.46 4.80 5.48
0.5 of the way from Γ to A: -1.07 -0.96 -0.95 -0.84 -0.72 -0.69 -0.49 -0.05 1.85 2.62 3.05 3.33 3.87 4.40 4.99 5.17
0.5 of the way from A to E: -1.18 -1.07 -0.90 -0.84 -0.73 -0.72 -0.47 -0.08 2.28 2.62 2.92 3.56 3.85 4.41 4.82 5.18
0.5 of the way from E to Z: -1.18 -1.05 -0.90 -0.85 -0.72 -0.71 -0.41 -0.04 2.21 2.37 3.14 3.45 4.05 4.24 5.38 5.39
0.5 of the way from Z to C_2: -1.18 -1.05 -0.90 -0.84 -0.72 -0.70 -0.42 -0.04 2.18 2.32 3.15 3.47 4.13 4.32 5.34 5.51
0.5 of the way from C_2 to Y_2: -1.18 -1.07 -0.90 -0.84 -0.73 -0.72 -0.48 -0.08 2.22 2.57 2.92 3.63 3.86 4.60 4.77 5.19
0.5 of the way from Y_2 to Γ: -1.07 -0.96 -0.96 -0.85 -0.72 -0.70 -0.49 -0.05 1.76 2.71 3.18 3.27 3.86 4.38 4.82 5.11
The density of states per eV and atom, smeared by 0.1 eV, against the energy in eV from the valence top. An orbital's share counts only what lies in the atoms' spheres. Energies with no states are left out. Columns: total, F p, Cu d, Zn d, Cs p, Cs d.
-8.0: 1.20 0.20 0.01 0.05 0.72 0.00
-7.8: 1.04 0.22 0.01 0.06 0.54 0.00
-7.6: 0.69 0.25 0.01 0.13 0.17 0.00
-7.4: 1.04 0.45 0.03 0.33 0.06 0.00
-7.2: 0.92 0.39 0.02 0.33 0.05 0.00
-7.0: 0.58 0.25 0.01 0.19 0.03 0.00
-6.8: 0.85 0.37 0.01 0.28 0.04 0.00
-6.6: 1.26 0.54 0.02 0.42 0.06 0.00
-6.4: 1.56 0.62 0.02 0.59 0.08 0.00
-6.2: 1.24 0.46 0.02 0.51 0.08 0.00
-6.0: 1.22 0.42 0.02 0.56 0.07 0.00
-5.8: 0.49 0.20 0.01 0.20 0.02 0.00
-5.6: 0.56 0.24 0.02 0.20 0.01 0.00
-5.4: 1.00 0.52 0.04 0.26 0.02 0.00
-5.2: 1.40 0.80 0.05 0.28 0.03 0.00
-5.0: 1.62 0.94 0.05 0.33 0.04 0.00
-4.8: 1.53 0.92 0.04 0.30 0.04 0.00
-4.6: 1.29 0.79 0.02 0.24 0.04 0.00
-4.4: 0.91 0.56 0.01 0.18 0.03 0.00
-4.2: 1.03 0.63 0.01 0.21 0.04 0.00
-4.0: 1.24 0.76 0.02 0.27 0.04 0.00
-3.8: 0.88 0.54 0.01 0.19 0.02 0.00
-3.6: 0.77 0.43 0.01 0.22 0.02 0.00
-3.4: 0.83 0.43 0.02 0.28 0.01 0.00
-3.2: 0.36 0.18 0.01 0.13 0.01 0.00
-3.0: 0.24 0.11 0.01 0.09 0.00 0.00
-2.8: 0.38 0.17 0.02 0.15 0.00 0.00
-2.6: 0.22 0.05 0.07 0.04 0.00 0.00
-2.4: 0.14 0.01 0.08 0.00 0.00 0.00
-2.2: 0.29 0.01 0.24 0.00 0.00 0.00
-2.0: 0.75 0.01 0.64 0.00 0.00 0.00
-1.8: 0.47 0.01 0.42 0.00 0.00 0.00
-1.6: 0.92 0.07 0.79 0.00 0.00 0.00
-1.4: 1.30 0.08 1.13 0.01 0.00 0.00
-1.2: 0.61 0.04 0.51 0.00 0.00 0.00
-1.0: 0.65 0.04 0.56 0.00 0.00 0.00
-0.8: 0.83 0.05 0.71 0.00 0.00 0.00
-0.6: 0.44 0.03 0.38 0.00 0.00 0.00
-0.4: 0.24 0.02 0.20 0.00 0.00 0.00
-0.2: 0.10 0.01 0.08 0.00 0.00 0.00
0.0: 0.25 0.02 0.19 0.00 0.00 0.00
0.2: 0.02 0.00 0.01 0.00 0.00 0.00
1.6: 0.03 0.00 0.01 0.00 0.00 0.00
1.8: 0.06 0.01 0.02 0.00 0.00 0.00
2.0: 0.13 0.02 0.04 0.00 0.00 0.00
2.2: 0.14 0.02 0.04 0.00 0.00 0.00
2.4: 0.11 0.02 0.03 0.00 0.00 0.00
2.6: 0.20 0.03 0.05 0.00 0.00 0.00
2.8: 0.11 0.01 0.02 0.00 0.00 0.00
3.0: 0.18 0.02 0.02 0.00 0.00 0.00
3.2: 0.14 0.01 0.01 0.00 0.00 0.00
3.4: 0.18 0.02 0.01 0.00 0.00 0.01
3.6: 0.14 0.02 0.01 0.00 0.00 0.00
3.8: 0.18 0.01 0.01 0.00 0.00 0.01
4.0: 0.12 0.01 0.01 0.00 0.00 0.01
4.2: 0.10 0.01 0.00 0.00 0.00 0.00
4.4: 0.16 0.02 0.01 0.00 0.00 0.01
4.6: 0.14 0.01 0.01 0.00 0.00 0.01
4.8: 0.17 0.02 0.01 0.00 0.00 0.01
5.0: 0.17 0.02 0.00 0.00 0.00 0.01
5.2: 0.23 0.03 0.01 0.00 0.00 0.02
5.4: 0.31 0.04 0.01 0.00 0.00 0.03
5.6: 0.37 0.04 0.01 0.00 0.01 0.05
5.8: 0.32 0.03 0.01 0.00 0.00 0.06
6.0: 0.36 0.03 0.00 0.00 0.00 0.08
6.2: 0.47 0.03 0.00 0.00 0.01 0.12
6.4: 0.52 0.03 0.01 0.00 0.01 0.13
6.6: 0.42 0.03 0.00 0.00 0.01 0.10
6.8: 0.45 0.03 0.01 0.00 0.01 0.11
7.0: 0.47 0.03 0.00 0.00 0.01 0.13
7.2: 0.42 0.03 0.00 0.00 0.01 0.11
7.4: 0.38 0.03 0.00 0.00 0.01 0.10
7.6: 0.39 0.03 0.01 0.00 0.01 0.10
7.8: 0.43 0.03 0.01 0.00 0.01 0.11
8.0: 0.40 0.03 0.00 0.00 0.01 0.10
8.2: 0.46 0.04 0.01 0.00 0.01 0.12
8.4: 0.54 0.04 0.01 0.00 0.01 0.15
8.6: 0.55 0.04 0.01 0.00 0.01 0.16
8.8: 0.56 0.04 0.01 0.00 0.01 0.17
9.0: 0.46 0.03 0.01 0.00 0.01 0.13
9.2: 0.55 0.04 0.01 0.00 0.01 0.15
9.4: 0.48 0.04 0.00 0.00 0.01 0.13
9.6: 0.50 0.04 0.01 0.00 0.01 0.14
9.8: 0.41 0.03 0.00 0.00 0.01 0.10
10.0: 0.35 0.03 0.00 0.00 0.01 0.07
10.2: 0.39 0.03 0.01 0.00 0.01 0.07
10.4: 0.41 0.03 0.01 0.00 0.01 0.07
10.6: 0.44 0.03 0.01 0.00 0.01 0.07
10.8: 0.43 0.03 0.01 0.00 0.01 0.06

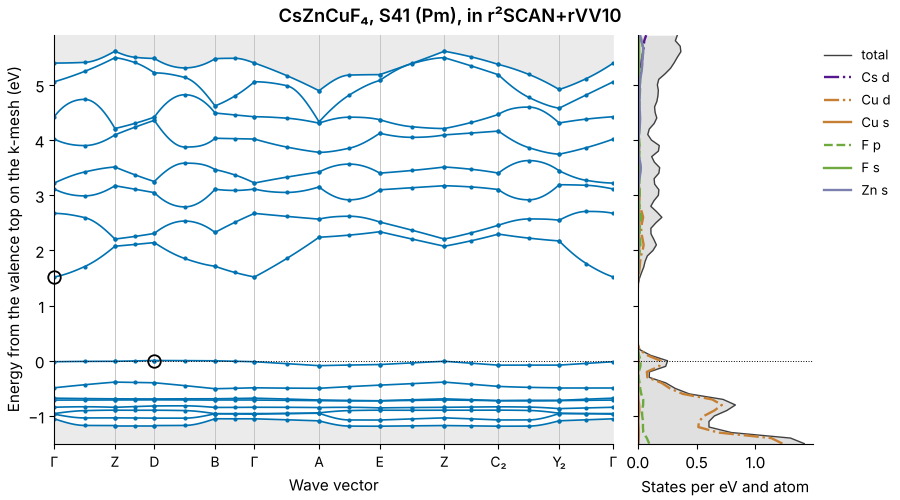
Bands and density of states of S41, in its cell of 28 atoms. The gap is 1.51 eV and indirect. The valence top lies at D with most weight on Cu d, and the conduction bottom at Γ with most on Cu d. Dots are calculated levels and lines join them in order of energy; only 16 bands round the valence top were kept, and any others lie in the grey areas. Rings mark the band edges.

S49, an ordered state, has 56 atoms in the cell that was calculated.
Its relaxation, from the learned potential's structure, with the volume in Å³/atom, the pressure in GPa, the largest force in eV/Å and the energy in meV/atom above the last step's:
16.732 -0.36 0.232 +3.58
16.442 +0.28 0.234 +2.31
16.351 +0.15 0.124 +0.58
16.289 -0.06 0.047 +0.05
16.280 0.00 0.108 +0.02
16.295 -0.02 0.012 0.00
Relaxed:
P-1; a 6.225, b 12.138, c 12.798, α 70.7, β 89.2, γ 89.1
Cs 2i 0.749 0.805 0.828
Cs 2i 0.250 0.335 0.805
Cs 2i 0.757 0.293 0.348
Cs 2i 0.245 0.800 0.286
Zn 1d 0.500 0.000 0.000
Zn 1a 0.000 0.000 0.000
Zn 2i 0.254 0.464 0.255
Zn 1h 0.500 0.500 0.500
Zn 1g 0.000 0.500 0.500
Zn 2i 0.264 0.978 0.762
Cu 1e 0.500 0.500 0.000
Cu 1c 0.000 0.500 0.000
Cu 2i 0.752 0.293 0.005
Cu 1f 0.500 0.000 0.500
Cu 1b 0.000 0.000 0.500
Cu 2i 0.745 0.794 0.495
F 2i 0.756 0.204 0.153
F 2i 0.519 0.569 0.850
F 2i 0.748 0.366 0.855
F 2i 0.977 0.498 0.658
F 2i 0.482 0.500 0.342
F 2i 0.755 0.886 0.029
F 2i 0.972 0.567 0.851
F 2i 0.251 0.882 0.035
F 2i 0.744 0.712 0.647
F 2i 0.580 0.070 0.350
F 2i 0.754 0.859 0.341
F 2i 0.989 0.001 0.160
F 2i 0.504 0.005 0.843
F 2i 0.753 0.390 0.523
F 2i 0.817 0.079 0.559
F 2i 0.253 0.381 0.547
Cs has 6 to 10 F at 2.75–3.25 Å; Zn has 5 or 6 F at 1.91–2.12 Å; Cu has 2 F at 1.79–1.89 Å.
By those neighbours, the Cs polyhedra share corners, edges and faces with one another and form a three-dimensional network; the Zn polyhedra share corners and edges with one another and form chains; no two Cu share an anion. All the bonds between cations and anions together form a three-dimensional network.

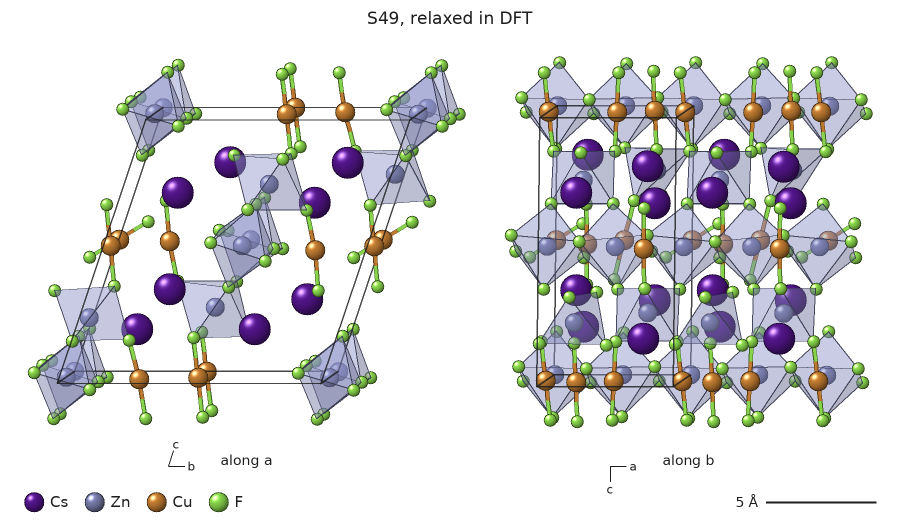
S49, relaxed in DFT, seen along a (left) and along b (right), with its conventional cell outlined. Polyhedra are drawn round Zn, and the bonds of Cs are left out.

Volume 16.30 Å³/atom. Energy +17.2 meV/atom above DFT's lowest, where the learned potential had +13.3 above its own lowest of these.
On the final k-mesh, 4×2×2, the largest force is 0.015 eV/Å.
The gap is 1.26 eV, and direct.
The valence top lies at k = (0.000, 0.000, 0.000) in the calculated cell's axes, and is 85% Cu d, 10% F p and 3% Cu s. Its inverse masses along x, y and z are 0.14, 0.03 and 0.01 per electron mass.
The conduction bottom lies at k = (0.000, 0.000, 0.000) in the calculated cell's axes, and is 50% Cu d, 14% F p, 11% Cu s, 10% Zn s and 8% F s. Its inverse masses along x, y and z are 0.83, 0.76 and 1.11 per electron mass.
The relaxation and the bands in r²SCAN+rVV10 took 3658 s on 60 CPU cores (AMD EPYC).
In our DFT code, on that code's own k-mesh, r²SCAN without rVV10 gives a gap of 1.29 eV and the hybrid with 36.0% exact exchange 4.83 eV. That share is 1/ε∞, with ε∞ = 2.78 from r²SCAN's linear response for S1, since this one's own ε∞ wasn't calculated. Adding the shift gives 4.79 eV.
The density of states per eV and atom, smeared by 0.1 eV, against the energy in eV from the valence top. An orbital's share counts only what lies in the atoms' spheres. Energies with no states are left out. Columns: total, F p, Cu d, Zn d, Cs p, Cs d.
-8.0: 1.13 0.29 0.02 0.12 0.49 0.00
-7.8: 0.82 0.30 0.02 0.20 0.17 0.00
-7.6: 0.61 0.26 0.01 0.21 0.04 0.00
-7.4: 0.53 0.24 0.01 0.15 0.03 0.00
-7.2: 0.78 0.34 0.01 0.26 0.03 0.00
-7.0: 1.11 0.45 0.02 0.40 0.06 0.00
-6.8: 1.29 0.50 0.02 0.49 0.08 0.00
-6.6: 1.24 0.48 0.02 0.47 0.08 0.00
-6.4: 0.97 0.42 0.02 0.31 0.06 0.00
-6.2: 0.85 0.36 0.02 0.30 0.04 0.00
-6.0: 0.89 0.36 0.02 0.35 0.03 0.00
-5.8: 1.10 0.50 0.03 0.38 0.02 0.00
-5.6: 1.49 0.74 0.05 0.44 0.03 0.00
-5.4: 1.54 0.87 0.05 0.34 0.04 0.00
-5.2: 1.61 0.90 0.04 0.38 0.05 0.00
-5.0: 1.49 0.87 0.04 0.30 0.05 0.00
-4.8: 1.02 0.61 0.02 0.20 0.03 0.00
-4.6: 0.87 0.57 0.01 0.14 0.03 0.00
-4.4: 0.97 0.62 0.01 0.17 0.03 0.00
-4.2: 1.14 0.71 0.01 0.22 0.04 0.00
-4.0: 0.91 0.54 0.01 0.21 0.03 0.00
-3.8: 0.56 0.31 0.01 0.17 0.02 0.00
-3.6: 0.48 0.25 0.01 0.17 0.01 0.00
-3.4: 0.35 0.17 0.01 0.13 0.00 0.00
-3.2: 0.47 0.21 0.03 0.17 0.00 0.00
-3.0: 0.51 0.21 0.05 0.18 0.00 0.00
-2.8: 0.24 0.08 0.07 0.07 0.00 0.00
-2.6: 0.40 0.02 0.31 0.01 0.00 0.00
-2.4: 0.30 0.00 0.26 0.00 0.00 0.00
-2.2: 0.34 0.02 0.28 0.00 0.00 0.00
-2.0: 0.80 0.05 0.68 0.00 0.00 0.00
-1.8: 0.89 0.03 0.78 0.00 0.00 0.00
-1.6: 0.77 0.05 0.66 0.00 0.00 0.00
-1.4: 0.77 0.05 0.66 0.00 0.00 0.00
-1.2: 0.76 0.04 0.66 0.00 0.00 0.00
-1.0: 0.76 0.04 0.66 0.00 0.00 0.00
-0.8: 0.49 0.03 0.42 0.00 0.00 0.00
-0.6: 0.23 0.01 0.20 0.00 0.00 0.00
-0.4: 0.19 0.01 0.16 0.00 0.00 0.00
-0.2: 0.11 0.01 0.09 0.00 0.00 0.00
0.0: 0.13 0.01 0.11 0.00 0.00 0.00
0.2: 0.01 0.00 0.01 0.00 0.00 0.00
1.2: 0.01 0.00 0.00 0.00 0.00 0.00
1.4: 0.07 0.01 0.02 0.00 0.00 0.00
1.6: 0.06 0.01 0.02 0.00 0.00 0.00
1.8: 0.11 0.01 0.03 0.00 0.00 0.00
2.0: 0.10 0.01 0.02 0.00 0.00 0.00
2.2: 0.17 0.02 0.04 0.00 0.00 0.00
2.4: 0.17 0.02 0.03 0.00 0.00 0.00
2.6: 0.18 0.02 0.03 0.00 0.00 0.00
2.8: 0.08 0.01 0.01 0.00 0.00 0.00
3.0: 0.08 0.01 0.00 0.00 0.00 0.00
3.2: 0.13 0.01 0.01 0.00 0.00 0.01
3.4: 0.18 0.02 0.01 0.00 0.00 0.01
3.6: 0.15 0.02 0.01 0.00 0.00 0.00
3.8: 0.12 0.01 0.01 0.00 0.00 0.00
4.0: 0.13 0.02 0.00 0.00 0.00 0.01
4.2: 0.20 0.02 0.01 0.00 0.00 0.01
4.4: 0.24 0.03 0.01 0.00 0.00 0.02
4.6: 0.27 0.03 0.01 0.00 0.00 0.02
4.8: 0.21 0.02 0.01 0.00 0.00 0.02
5.0: 0.22 0.02 0.01 0.00 0.00 0.03
5.2: 0.25 0.03 0.01 0.00 0.00 0.03
5.4: 0.26 0.02 0.00 0.00 0.00 0.04
5.6: 0.44 0.03 0.01 0.00 0.01 0.09
5.8: 0.49 0.04 0.01 0.00 0.01 0.11
6.0: 0.44 0.04 0.01 0.00 0.01 0.10
6.2: 0.43 0.03 0.00 0.00 0.01 0.10
6.4: 0.45 0.03 0.00 0.00 0.01 0.12
6.6: 0.38 0.03 0.00 0.00 0.01 0.09
6.8: 0.43 0.03 0.00 0.00 0.01 0.11
7.0: 0.43 0.03 0.01 0.00 0.01 0.11
7.2: 0.33 0.03 0.00 0.00 0.00 0.08
7.4: 0.38 0.03 0.01 0.00 0.01 0.09
7.6: 0.40 0.03 0.01 0.00 0.01 0.10
7.8: 0.40 0.03 0.01 0.00 0.01 0.11
8.0: 0.43 0.03 0.01 0.00 0.00 0.12
8.2: 0.51 0.04 0.01 0.00 0.01 0.15
8.4: 0.57 0.04 0.01 0.00 0.01 0.17
8.6: 0.57 0.04 0.01 0.00 0.01 0.17
8.8: 0.59 0.04 0.01 0.00 0.01 0.17
9.0: 0.52 0.04 0.01 0.00 0.01 0.15
9.2: 0.44 0.03 0.00 0.00 0.01 0.12
9.4: 0.43 0.03 0.00 0.00 0.01 0.11

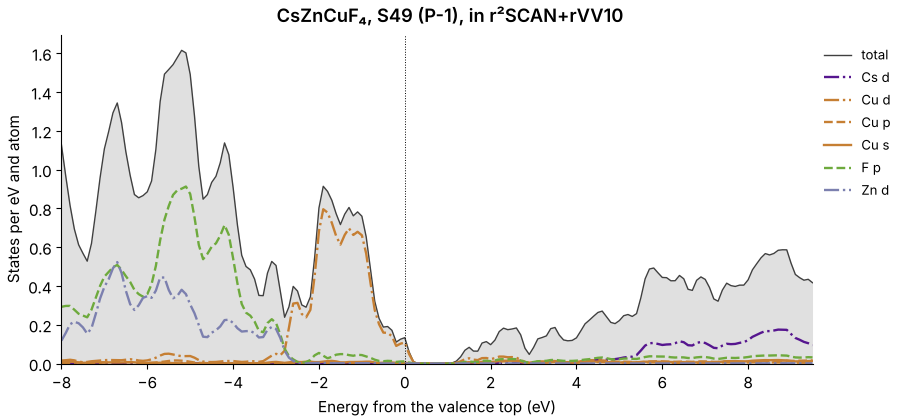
Density of states of S49, smeared by 0.1 eV. The gap on the k-mesh is 1.26 eV. The valence top has most weight on Cu d, and the conduction bottom on Cu d. No bands along a path were calculated for this cell of 56 atoms.

S5, an ordered state, has 14 atoms in the cell that was calculated.
Relaxed:
C2/m; a 18.734, b 6.226, c 4.056, α 90.0, β 91.6, γ 90.0
Cs 4i 0.839 0.000 0.511
Zn 4i 0.678 0.000 0.990
Cu 4g 0.000 0.295 0.000
F 8j 0.596 0.778 0.978
F 4e 0.750 0.250 0.000
F 4i 0.678 0.000 0.490
Cs has 11 F at 2.93–3.13 Å; Zn has 6 F at 2.03–2.07 Å; Cu has 2 F at 1.80 Å.
By those neighbours, the Cs polyhedra share corners and faces with one another and form sheets; the Zn polyhedra share corners with one another and form sheets; no two Cu share an anion. All the bonds between cations and anions together form a three-dimensional network.
Volume 16.89 Å³/atom. Energy +19.2 meV/atom above DFT's lowest, where the learned potential had +7.5 above its own lowest of these.
On the final k-mesh, 6×4×3, the largest force is 0.008 eV/Å.
The gap is 2.07 eV, and the smallest direct one 2.17 eV.
The valence top lies at A, and is 84% Cu d, 9% F p and 6% Cu s. Its inverse masses along x, y and z are 0.17, 0.88 and 0.13 per electron mass.
The conduction bottom lies at Γ, and is 44% Cu d, 23% Zn s, 10% F s, 8% F p and 8% Cu s. Its inverse masses along x, y and z are 1.86, 1.13 and 1.16 per electron mass.
The relaxation and the bands in r²SCAN+rVV10 took 1059 s on 16 CPU cores (AMD EPYC).
In our DFT code, on that code's own k-mesh, r²SCAN without rVV10 gives a gap of 2.12 eV and the hybrid with 36.0% exact exchange 5.49 eV. That share is 1/ε∞, with ε∞ = 2.78 from r²SCAN's linear response for S1, since this one's own ε∞ wasn't calculated. Adding the shift gives 5.43 eV.

S61, an ordered state, has 28 atoms in the cell that was calculated.
Relaxed:
P21; a 6.966, b 7.150, c 9.494, α 90.0, β 98.7, γ 90.0
Cs 2a 0.010 0.759 0.851
Cs 2a 0.485 0.274 0.393
Zn 2a 0.963 0.990 0.464
Zn 2a 0.771 0.240 0.770
Cu 2a 0.501 0.000 0.004
Cu 2a 0.711 0.736 0.202
F 2a 0.948 0.743 0.137
F 2a 0.292 0.952 0.095
F 2a 0.510 0.693 0.304
F 2a 0.166 0.541 0.364
F 2a 0.910 0.732 0.505
F 2a 0.202 0.933 0.377
F 2a 0.240 0.525 0.696
F 2a 0.281 0.543 0.077
Cs has 7 or 9 F at 2.81–3.37 Å (uncounted ones from 3.47); Zn has 5 or 6 F at 1.93–2.10 Å; Cu has 2 F at 1.83–1.85 Å.
By those neighbours, the Cs polyhedra share corners, edges and faces with one another and form a three-dimensional network; the Zn polyhedra share corners with one another and form chains; no two Cu share an anion. All the bonds between cations and anions together form a three-dimensional network.
Volume 16.70 Å³/atom. Energy +25.3 meV/atom above DFT's lowest, where the learned potential had +15.1 above its own lowest of these.
On the final k-mesh, 3×4×3, the largest force is 0.022 eV/Å.
The gap is 1.64 eV, and the smallest direct one 1.66 eV.
The valence top lies at B, and is 84% Cu d, 10% F p and 5% Cu s. Its inverse masses along x, y and z are 0.28, 0.13 and 0.07 per electron mass.
The conduction bottom lies at Γ, and is 49% Cu d, 13% Zn s, 11% F p, 10% Cu s and 9% F s. Its inverse masses along x, y and z are 1.50, 1.00 and 1.11 per electron mass.
The relaxation and the bands in r²SCAN+rVV10 took 2869 s on 60 CPU cores (Intel(R) Xeon(R) Processor).
In our DFT code, on that code's own k-mesh, r²SCAN without rVV10 gives a gap of 1.67 eV and the hybrid with 36.0% exact exchange 5.04 eV. That share is 1/ε∞, with ε∞ = 2.78 from r²SCAN's linear response for S1, since this one's own ε∞ wasn't calculated. Adding the shift gives 5.00 eV.

S7, an ordered state, has 42 atoms in the cell that was calculated.
Its relaxation, from the learned potential's structure, with the volume in Å³/atom, the pressure in GPa, the largest force in eV/Å and the energy in meV/atom above the last step's:
16.018 -0.32 0.209 +2.97
16.340 -1.22 0.198 +3.78
15.965 -0.09 0.100 +0.45
15.946 0.00 0.018 0.00
Relaxed:
I212121; a 4.023, b 17.691, c 18.821, α 90.0, β 90.0, γ 90.0
Cs 8d 0.263 0.404 0.166
Cs 4b 0.750 0.903 0.000
Zn 8d 0.757 0.424 0.333
Zn 4b 0.250 0.075 0.000
Cu 4c 0.500 0.750 0.778
Cu 4c 0.000 0.250 0.054
Cu 4c 0.500 0.750 0.114
F 4a 0.758 0.500 0.250
F 4b 0.750 0.075 0.000
F 8d 0.255 0.165 0.930
F 8d 0.255 0.834 0.903
F 8d 0.757 0.664 0.238
F 8d 0.257 0.424 0.333
F 8d 0.754 0.499 0.417
Cs has 11 F at 2.95–3.16 Å; Zn has 6 F at 2.01–2.06 Å; Cu has 2 F at 1.83 Å.
By those neighbours, the Cs polyhedra share corners and faces with one another and form sheets; the Zn polyhedra share corners with one another and form sheets; no two Cu share an anion. All the bonds between cations and anions together form a three-dimensional network.

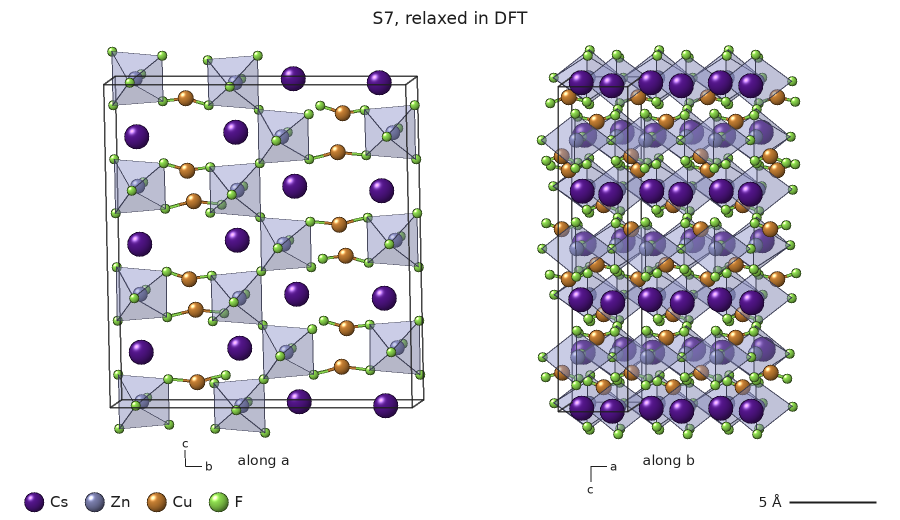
S7, relaxed in DFT, seen along a (left) and along b (right), with its conventional cell outlined. Polyhedra are drawn round Zn, and the bonds of Cs are left out.

Volume 15.95 Å³/atom. Energy +16.2 meV/atom above DFT's lowest, where the learned potential had +7.5 above its own lowest of these.
On the final k-mesh, 6×2×2, the largest force is 0.021 eV/Å.
The gap is 2.24 eV, and direct.
The valence top lies at k = (0.000, 0.000, 0.000) in the calculated cell's axes, and is 85% Cu d, 9% F p and 6% Cu s. Its inverse masses along x, y and z are 0.09, 0.02 and 0.40 per electron mass.
The conduction bottom lies at k = (0.000, 0.000, 0.000) in the calculated cell's axes, and is 41% Cu d, 20% Zn s, 10% F s, 10% F p and 10% Cu s. Its inverse masses along x, y and z are 1.38, 1.64 and 1.13 per electron mass.
The relaxation and the bands in r²SCAN+rVV10 took 1617 s on 60 CPU cores (Intel(R) Xeon(R) Processor).
In our DFT code, on that code's own k-mesh, r²SCAN without rVV10 gives a gap of 2.27 eV and the hybrid with 36.0% exact exchange 5.81 eV. That share is 1/ε∞, with ε∞ = 2.78 from r²SCAN's linear response for S1, since this one's own ε∞ wasn't calculated. Adding the shift gives 5.77 eV.
The density of states per eV and atom, smeared by 0.1 eV, against the energy in eV from the valence top. An orbital's share counts only what lies in the atoms' spheres. Energies with no states are left out. Columns: total, F p, Cu s, Cu d, Zn s, Zn d, Cs p, Cs d.
-8.0: 0.32 0.05 0.00 0.00 0.00 0.01 0.19 0.00
-7.8: 0.66 0.11 0.00 0.01 0.00 0.02 0.37 0.00
-7.6: 1.61 0.29 0.01 0.01 0.02 0.06 0.90 0.00
-7.4: 1.42 0.30 0.01 0.01 0.04 0.08 0.73 0.00
-7.2: 0.81 0.24 0.00 0.01 0.03 0.09 0.31 0.00
-7.0: 0.99 0.34 0.01 0.01 0.02 0.34 0.15 0.00
-6.8: 0.69 0.26 0.01 0.02 0.01 0.24 0.08 0.00
-6.6: 0.78 0.37 0.02 0.04 0.01 0.18 0.06 0.00
-6.4: 0.83 0.40 0.01 0.02 0.01 0.23 0.03 0.00
-6.2: 0.99 0.44 0.01 0.02 0.01 0.30 0.05 0.00
-6.0: 1.19 0.50 0.01 0.03 0.00 0.39 0.07 0.00
-5.8: 1.31 0.50 0.00 0.02 0.00 0.49 0.10 0.00
-5.6: 1.66 0.49 0.00 0.02 0.00 0.81 0.15 0.00
-5.4: 0.87 0.22 0.00 0.01 0.00 0.49 0.07 0.00
-5.2: 0.58 0.21 0.00 0.01 0.00 0.26 0.02 0.00
-5.0: 0.87 0.36 0.01 0.03 0.00 0.34 0.02 0.00
-4.8: 1.14 0.57 0.00 0.04 0.00 0.33 0.03 0.00
-4.6: 1.39 0.75 0.00 0.05 0.00 0.32 0.06 0.00
-4.4: 1.29 0.79 0.00 0.04 0.00 0.22 0.05 0.00
-4.2: 0.70 0.46 0.00 0.02 0.00 0.08 0.03 0.00
-4.0: 0.83 0.50 0.00 0.01 0.00 0.17 0.02 0.00
-3.8: 1.95 1.23 0.00 0.02 0.00 0.34 0.06 0.01
-3.6: 2.00 1.29 0.00 0.02 0.00 0.31 0.10 0.00
-3.4: 1.73 1.13 0.00 0.01 0.00 0.30 0.07 0.00
-3.2: 0.62 0.37 0.00 0.01 0.00 0.16 0.01 0.00
-3.0: 0.26 0.12 0.00 0.01 0.00 0.11 0.00 0.00
-2.8: 0.24 0.11 0.00 0.01 0.00 0.10 0.00 0.00
-2.6: 0.25 0.12 0.00 0.01 0.00 0.11 0.00 0.00
-2.4: 0.29 0.14 0.00 0.01 0.00 0.12 0.00 0.00
-2.2: 0.10 0.05 0.00 0.00 0.00 0.04 0.00 0.00
-2.0: 0.07 0.03 0.00 0.00 0.00 0.03 0.00 0.00
-1.6: 0.02 0.00 0.00 0.01 0.00 0.00 0.00 0.00
-1.4: 0.68 0.02 0.04 0.53 0.00 0.00 0.00 0.00
-1.2: 0.96 0.02 0.03 0.80 0.00 0.00 0.00 0.00
-1.0: 0.90 0.02 0.00 0.83 0.00 0.00 0.00 0.00
-0.8: 1.42 0.08 0.00 1.27 0.00 0.00 0.00 0.00
-0.6: 1.73 0.12 0.01 1.50 0.00 0.01 0.00 0.00
-0.4: 0.66 0.04 0.01 0.56 0.00 0.00 0.00 0.00
-0.2: 0.49 0.03 0.03 0.38 0.00 0.00 0.00 0.00
0.0: 0.25 0.02 0.01 0.19 0.00 0.00 0.00 0.00
0.2: 0.01 0.00 0.00 0.01 0.00 0.00 0.00 0.00
2.2: 0.01 0.00 0.00 0.00 0.00 0.00 0.00 0.00
2.4: 0.02 0.00 0.00 0.01 0.00 0.00 0.00 0.00
2.6: 0.10 0.01 0.01 0.03 0.01 0.00 0.00 0.00
2.8: 0.16 0.02 0.02 0.05 0.01 0.00 0.00 0.00
3.0: 0.08 0.01 0.01 0.02 0.00 0.00 0.00 0.00
3.2: 0.16 0.02 0.02 0.03 0.00 0.00 0.00 0.00
3.4: 0.07 0.01 0.01 0.01 0.00 0.00 0.00 0.00
3.6: 0.05 0.01 0.00 0.01 0.00 0.00 0.00 0.00
3.8: 0.18 0.02 0.01 0.02 0.01 0.00 0.00 0.00
4.0: 0.24 0.03 0.02 0.03 0.01 0.00 0.00 0.00
4.2: 0.17 0.02 0.01 0.01 0.02 0.00 0.00 0.00
4.4: 0.14 0.01 0.00 0.01 0.02 0.00 0.00 0.00
4.6: 0.11 0.01 0.00 0.00 0.01 0.00 0.00 0.00
4.8: 0.26 0.03 0.01 0.01 0.02 0.00 0.00 0.01
5.0: 0.24 0.03 0.01 0.01 0.03 0.00 0.00 0.01
5.2: 0.24 0.03 0.01 0.01 0.05 0.00 0.00 0.01
5.4: 0.32 0.03 0.01 0.01 0.04 0.00 0.01 0.02
5.6: 0.31 0.03 0.01 0.01 0.04 0.00 0.00 0.02
5.8: 0.30 0.04 0.01 0.00 0.05 0.00 0.00 0.03
6.0: 0.28 0.04 0.01 0.00 0.05 0.00 0.00 0.03
6.2: 0.25 0.03 0.01 0.00 0.04 0.00 0.00 0.03
6.4: 0.32 0.03 0.01 0.01 0.03 0.00 0.00 0.06
6.6: 0.27 0.02 0.01 0.00 0.01 0.00 0.00 0.06
6.8: 0.33 0.02 0.01 0.01 0.01 0.00 0.00 0.08
7.0: 0.31 0.02 0.01 0.00 0.01 0.00 0.00 0.08
7.2: 0.23 0.01 0.00 0.00 0.00 0.00 0.00 0.07
7.4: 0.31 0.02 0.00 0.00 0.01 0.00 0.00 0.08
7.6: 0.32 0.02 0.00 0.00 0.01 0.00 0.00 0.09
7.8: 0.42 0.03 0.01 0.01 0.01 0.00 0.00 0.11
8.0: 0.60 0.04 0.01 0.01 0.01 0.00 0.01 0.15
8.2: 0.50 0.04 0.01 0.01 0.01 0.00 0.01 0.13
8.4: 0.56 0.04 0.01 0.01 0.01 0.00 0.01 0.17
8.6: 0.52 0.04 0.00 0.00 0.01 0.00 0.00 0.18
8.8: 0.35 0.03 0.00 0.00 0.01 0.00 0.00 0.11
9.0: 0.41 0.04 0.00 0.00 0.02 0.00 0.01 0.14
9.2: 0.54 0.04 0.01 0.00 0.03 0.00 0.01 0.19
9.4: 0.53 0.04 0.01 0.00 0.02 0.00 0.01 0.18
9.6: 0.62 0.05 0.01 0.00 0.03 0.00 0.01 0.20
9.8: 0.64 0.05 0.01 0.01 0.03 0.00 0.01 0.21
10.0: 0.44 0.04 0.01 0.00 0.02 0.00 0.01 0.11
10.2: 0.39 0.04 0.01 0.00 0.02 0.00 0.01 0.06
10.4: 0.27 0.02 0.01 0.00 0.01 0.00 0.01 0.04
10.6: 0.34 0.03 0.01 0.01 0.01 0.00 0.01 0.05

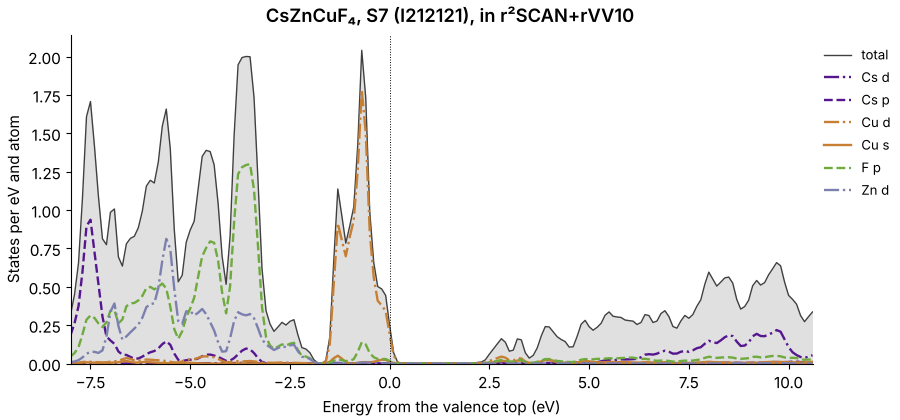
Density of states of S7, smeared by 0.1 eV. The gap on the k-mesh is 2.24 eV. The valence top has most weight on Cu d, and the conduction bottom on Cu d. No bands along a path were calculated for this cell of 42 atoms.

S9, an ordered state, has 56 atoms in the cell that was calculated.
Its relaxation, from the learned potential's structure, with the volume in Å³/atom, the pressure in GPa, the largest force in eV/Å and the energy in meV/atom above the last step's:
16.011 -0.29 0.208 +3.00
16.333 -1.14 0.200 +3.88
15.962 -0.04 0.108 +0.50
15.957 0.00 0.051 +0.06
15.941 +0.03 0.008 0.00
Relaxed:
C2; a 25.804, b 4.024, c 18.762, α 90.0, β 113.6, γ 90.0
Cs 4c 0.913 0.556 0.509
Cs 4c 0.336 0.532 0.741
Cs 4c 0.087 0.039 0.990
Cs 4c 0.837 0.544 0.240
Zn 4c 0.043 0.049 0.619
Zn 4c 0.956 0.538 0.881
Zn 4c 0.794 0.044 0.369
Zn 4c 0.293 0.039 0.870
Cu 4c 0.040 0.792 0.790
Cu 4c 0.959 0.294 0.709
Cu 4c 0.790 0.294 0.541
Cu 4c 0.791 0.290 0.040
F 4c 0.956 0.038 0.881
F 4c 0.824 0.048 0.488
F 4c 0.043 0.549 0.619
F 4c 0.925 0.538 0.761
F 4c 0.968 0.050 0.633
F 4c 0.375 0.038 0.875
F 4c 0.031 0.538 0.865
F 2b 0.000 0.051 0.500
F 4c 0.206 0.544 0.632
F 4c 0.073 0.047 0.739
F 4c 0.750 0.041 0.250
F 4c 0.719 0.039 0.383
F 4c 0.125 0.047 0.626
F 4c 0.324 0.042 0.989
F 2a 0.000 0.538 0.000
F 4c 0.707 0.540 0.131
F 4c 0.218 0.039 0.884
Cs has 11 F at 2.95–3.17 Å; Zn has 6 F at 2.01–2.06 Å; Cu has 2 F at 1.83 Å.
By those neighbours, the Cs polyhedra share corners and faces with one another and form sheets; the Zn polyhedra share corners with one another and form sheets; no two Cu share an anion. All the bonds between cations and anions together form a three-dimensional network.

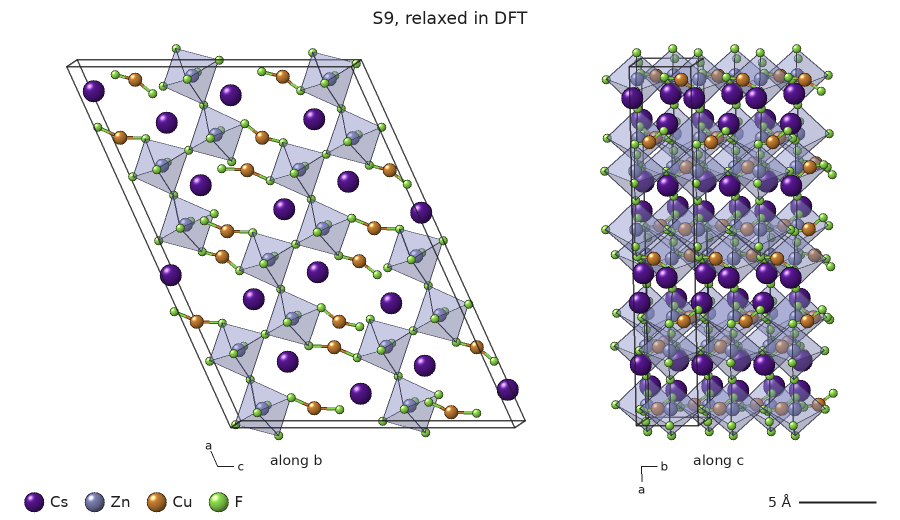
S9, relaxed in DFT, seen along b (left) and along c (right), with its conventional cell outlined. Polyhedra are drawn round Zn, and the bonds of Cs are left out.

Volume 15.94 Å³/atom. Energy +16.3 meV/atom above DFT's lowest, where the learned potential had +7.7 above its own lowest of these.
On the final k-mesh, 6×2×2, the largest force is 0.007 eV/Å.
The gap is 2.24 eV, and direct.
The valence top lies at k = (0.000, 0.000, 0.000) in the calculated cell's axes, and is 84% Cu d, 9% F p and 6% Cu s. Its inverse masses along x, y and z are 0.22, 0.12 and 0.20 per electron mass.
The conduction bottom lies at k = (0.000, 0.000, 0.000) in the calculated cell's axes, and is 41% Cu d, 20% Zn s, 10% F s, 10% F p and 10% Cu s. Its inverse masses along x, y and z are 1.38, 1.38 and 1.41 per electron mass.
The relaxation and the bands in r²SCAN+rVV10 took 2458 s on 60 CPU cores (AMD EPYC).
In our DFT code, on that code's own k-mesh, r²SCAN without rVV10 gives a gap of 2.27 eV and the hybrid with 36.0% exact exchange 5.81 eV. That share is 1/ε∞, with ε∞ = 2.78 from r²SCAN's linear response for S1, since this one's own ε∞ wasn't calculated. Adding the shift gives 5.77 eV.
The density of states per eV and atom, smeared by 0.1 eV, against the energy in eV from the valence top. An orbital's share counts only what lies in the atoms' spheres. Energies with no states are left out. Columns: total, F p, Cu s, Cu d, Zn s, Zn d, Cs p, Cs d.
-8.0: 0.32 0.05 0.00 0.00 0.00 0.01 0.19 0.00
-7.8: 0.66 0.11 0.00 0.01 0.00 0.02 0.38 0.00
-7.6: 1.62 0.29 0.01 0.01 0.02 0.06 0.90 0.00
-7.4: 1.41 0.30 0.01 0.01 0.04 0.08 0.72 0.00
-7.2: 0.81 0.24 0.00 0.01 0.03 0.09 0.30 0.00
-7.0: 1.00 0.35 0.01 0.01 0.02 0.34 0.15 0.00
-6.8: 0.68 0.26 0.01 0.02 0.01 0.24 0.07 0.00
-6.6: 0.77 0.37 0.02 0.04 0.01 0.18 0.05 0.00
-6.4: 0.84 0.40 0.01 0.02 0.01 0.23 0.03 0.00
-6.2: 0.99 0.44 0.01 0.02 0.01 0.30 0.04 0.00
-6.0: 1.20 0.50 0.01 0.03 0.00 0.39 0.08 0.00
-5.8: 1.33 0.50 0.01 0.02 0.00 0.50 0.10 0.00
-5.6: 1.66 0.49 0.00 0.02 0.00 0.82 0.14 0.00
-5.4: 0.85 0.22 0.00 0.01 0.00 0.47 0.06 0.00
-5.2: 0.60 0.22 0.00 0.02 0.00 0.27 0.02 0.00
-5.0: 0.86 0.36 0.01 0.03 0.00 0.34 0.02 0.00
-4.8: 1.14 0.57 0.00 0.04 0.00 0.33 0.03 0.00
-4.6: 1.42 0.77 0.00 0.05 0.00 0.33 0.06 0.00
-4.4: 1.26 0.77 0.00 0.04 0.00 0.21 0.05 0.00
-4.2: 0.68 0.45 0.00 0.02 0.00 0.08 0.03 0.00
-4.0: 0.86 0.52 0.00 0.01 0.00 0.17 0.02 0.00
-3.8: 1.96 1.25 0.00 0.02 0.00 0.34 0.06 0.01
-3.6: 2.00 1.29 0.00 0.02 0.00 0.31 0.10 0.00
-3.4: 1.71 1.12 0.00 0.01 0.00 0.29 0.07 0.00
-3.2: 0.60 0.35 0.00 0.01 0.00 0.16 0.01 0.00
-3.0: 0.25 0.11 0.00 0.01 0.00 0.10 0.00 0.00
-2.8: 0.24 0.11 0.00 0.01 0.00 0.10 0.00 0.00
-2.6: 0.25 0.12 0.00 0.01 0.00 0.11 0.00 0.00
-2.4: 0.28 0.13 0.00 0.01 0.00 0.12 0.00 0.00
-2.2: 0.10 0.05 0.00 0.00 0.00 0.04 0.00 0.00
-2.0: 0.07 0.03 0.00 0.00 0.00 0.03 0.00 0.00
-1.6: 0.02 0.00 0.00 0.01 0.00 0.00 0.00 0.00
-1.4: 0.63 0.02 0.03 0.49 0.00 0.00 0.00 0.00
-1.2: 1.00 0.02 0.03 0.83 0.00 0.00 0.00 0.00
-1.0: 0.90 0.02 0.00 0.83 0.00 0.00 0.00 0.00
-0.8: 1.40 0.07 0.00 1.24 0.00 0.00 0.00 0.00
-0.6: 1.76 0.13 0.01 1.53 0.00 0.01 0.00 0.00
-0.4: 0.67 0.04 0.01 0.57 0.00 0.00 0.00 0.00
-0.2: 0.49 0.03 0.03 0.38 0.00 0.00 0.00 0.00
0.0: 0.25 0.02 0.01 0.19 0.00 0.00 0.00 0.00
0.2: 0.01 0.00 0.00 0.01 0.00 0.00 0.00 0.00
2.2: 0.01 0.00 0.00 0.00 0.00 0.00 0.00 0.00
2.4: 0.03 0.00 0.00 0.01 0.00 0.00 0.00 0.00
2.6: 0.09 0.01 0.01 0.03 0.01 0.00 0.00 0.00
2.8: 0.16 0.02 0.02 0.04 0.01 0.00 0.00 0.00
3.0: 0.08 0.01 0.01 0.02 0.00 0.00 0.00 0.00
3.2: 0.16 0.02 0.02 0.03 0.00 0.00 0.00 0.00
3.4: 0.07 0.01 0.01 0.01 0.00 0.00 0.00 0.00
3.6: 0.05 0.01 0.00 0.01 0.00 0.00 0.00 0.00
3.8: 0.17 0.02 0.01 0.02 0.01 0.00 0.00 0.00
4.0: 0.25 0.03 0.02 0.03 0.01 0.00 0.00 0.00
4.2: 0.17 0.02 0.01 0.01 0.02 0.00 0.00 0.00
4.4: 0.13 0.01 0.00 0.00 0.01 0.00 0.00 0.00
4.6: 0.13 0.01 0.00 0.00 0.02 0.00 0.00 0.00
4.8: 0.23 0.02 0.01 0.01 0.02 0.00 0.00 0.01
5.0: 0.27 0.03 0.02 0.01 0.03 0.00 0.00 0.01
5.2: 0.24 0.03 0.01 0.01 0.04 0.00 0.00 0.01
5.4: 0.30 0.03 0.01 0.01 0.05 0.00 0.01 0.02
5.6: 0.36 0.04 0.01 0.01 0.04 0.00 0.00 0.03
5.8: 0.29 0.04 0.01 0.00 0.05 0.00 0.00 0.02
6.0: 0.27 0.04 0.01 0.00 0.05 0.00 0.00 0.03
6.2: 0.26 0.03 0.01 0.00 0.04 0.00 0.00 0.03
6.4: 0.31 0.03 0.01 0.01 0.03 0.00 0.00 0.06
6.6: 0.27 0.02 0.01 0.00 0.02 0.00 0.00 0.06
6.8: 0.30 0.02 0.01 0.00 0.01 0.00 0.00 0.07
7.0: 0.28 0.01 0.01 0.00 0.01 0.00 0.00 0.07
7.2: 0.28 0.02 0.00 0.00 0.00 0.00 0.00 0.08
7.4: 0.29 0.02 0.00 0.00 0.01 0.00 0.00 0.08
7.6: 0.31 0.02 0.00 0.00 0.01 0.00 0.00 0.08
7.8: 0.46 0.03 0.01 0.01 0.01 0.00 0.00 0.12
8.0: 0.57 0.04 0.01 0.01 0.01 0.00 0.01 0.14
8.2: 0.50 0.04 0.01 0.01 0.01 0.00 0.01 0.14
8.4: 0.55 0.04 0.01 0.01 0.01 0.00 0.01 0.17
8.6: 0.54 0.04 0.01 0.00 0.01 0.00 0.00 0.18
8.8: 0.36 0.03 0.00 0.00 0.02 0.00 0.00 0.12
9.0: 0.44 0.04 0.00 0.00 0.02 0.00 0.01 0.14
9.2: 0.53 0.04 0.00 0.00 0.03 0.00 0.01 0.19
9.4: 0.50 0.04 0.01 0.00 0.02 0.00 0.01 0.17
9.6: 0.64 0.05 0.01 0.01 0.03 0.00 0.01 0.21
9.8: 0.67 0.05 0.01 0.01 0.03 0.00 0.01 0.21
10.0: 0.41 0.03 0.01 0.00 0.02 0.00 0.01 0.10
10.2: 0.37 0.04 0.01 0.00 0.02 0.00 0.01 0.05
10.4: 0.28 0.03 0.01 0.00 0.01 0.00 0.01 0.03

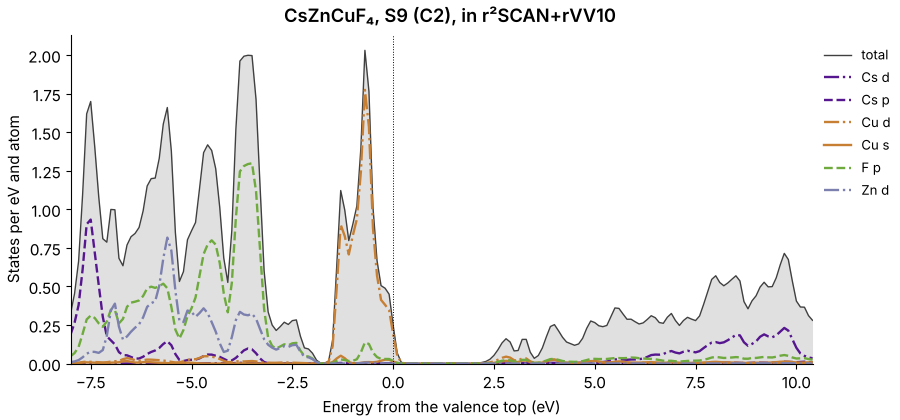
Density of states of S9, smeared by 0.1 eV. The gap on the k-mesh is 2.24 eV. The valence top has most weight on Cu d, and the conduction bottom on Cu d. No bands along a path were calculated for this cell of 56 atoms.
